# The electronic structure of BeCr2Pt2F12, state by state

The nominal charges in BeCr2Pt2F12 are Be +2, Cr +3, Pt +2 and F -1. A search with a learned interatomic potential found its low states, of which a few were chosen to stand for the rest. The states were relaxed in DFT (VASP 6.6.1, r²SCAN+rVV10, PAW, a cutoff of 600 eV, no spin-orbit coupling and no U), keeping their symmetry. They were picked by the potential's energies, as the lowest states of the close polymorphs and of some unlike ones, with samples of the orderings, so some low states are left out. The relaxations used a coarser k-mesh than the final energies and bands. Spins started parallel, so other magnetic orders weren't tried here. A structure is given by its space group, its conventional cell in Å and degrees, and one atom of each site, with its Wyckoff position and fractional coordinates. Wave vectors and meshes refer to the primitive cell that was calculated, which isn't always the one printed. An atom's neighbours are those within 1.2 times the distance of its nearest, with each distance scaled by the two atoms' covalent radii, and any within the sum of those radii.

F1-1, one ordering of polymorph F1, has 51 atoms in the cell that was calculated.
Its relaxation, from the learned potential's structure, with the volume in Å³/atom, the pressure in GPa, the largest force in eV/Å and the energy in meV/atom above the last step's:
12.429 +0.72 0.209 +1.54
12.206 +1.50 0.195 +0.96
12.265 -0.15 0.032 +0.04
12.253 +0.10 0.018 0.00
Relaxed:
P1; a 3.824, b 4.819, c 36.923, α 92.8, β 91.0, γ 113.0
Be 0.624 0.257 0.183
Be 0.032 0.083 0.135
Be 0.987 0.028 0.018
Cr 0.645 0.779 0.241
Cr 0.511 0.557 0.077
Cr 0.816 0.140 0.600
Cr 0.631 0.849 0.384
Cr 0.969 0.501 0.960
Cr 0.799 0.208 0.743
Pt 0.641 0.392 0.456
Pt 0.257 0.599 0.529
Pt 0.637 0.314 0.313
Pt 0.806 0.749 0.815
Pt 0.416 0.954 0.888
Pt 0.807 0.674 0.672
F 0.550 0.539 0.197
F 0.675 0.806 0.120
F 0.906 0.330 0.152
F 0.248 0.008 0.167
F 0.788 0.137 0.215
F 0.145 0.778 0.242
F 0.312 0.207 0.104
F 0.011 0.557 0.077
F 0.461 0.416 0.266
F 0.779 0.007 0.286
F 0.702 0.908 0.049
F 0.352 0.297 0.034
F 0.710 0.913 0.555
F 0.769 0.075 0.429
F 0.817 0.284 0.502
F 0.524 0.708 0.483
F 0.986 0.504 0.575
F 0.317 0.140 0.600
F 0.449 0.484 0.409
F 0.131 0.849 0.384
F 0.631 0.774 0.625
F 0.952 0.366 0.646
F 0.813 0.214 0.359
F 0.494 0.623 0.339
F 0.864 0.268 0.915
F 0.935 0.434 0.789
F 0.981 0.639 0.861
F 0.690 0.064 0.842
F 0.137 0.860 0.934
F 0.469 0.501 0.959
F 0.616 0.844 0.768
F 0.299 0.207 0.743
F 0.813 0.147 0.987
F 0.082 0.758 0.003
F 0.981 0.573 0.718
F 0.662 0.981 0.698
Be has 4 F at 1.55–1.56 Å; Cr has 6 F at 1.90–1.92 Å; Pt has 4 F at 1.98–1.99 Å.
By those neighbours, the Be polyhedra share corners with one another and form isolated groups and chains; the Cr polyhedra share corners with one another and form chains; the Pt polyhedra share corners with one another and form isolated groups and chains. All the bonds between cations and anions together form a three-dimensional network.

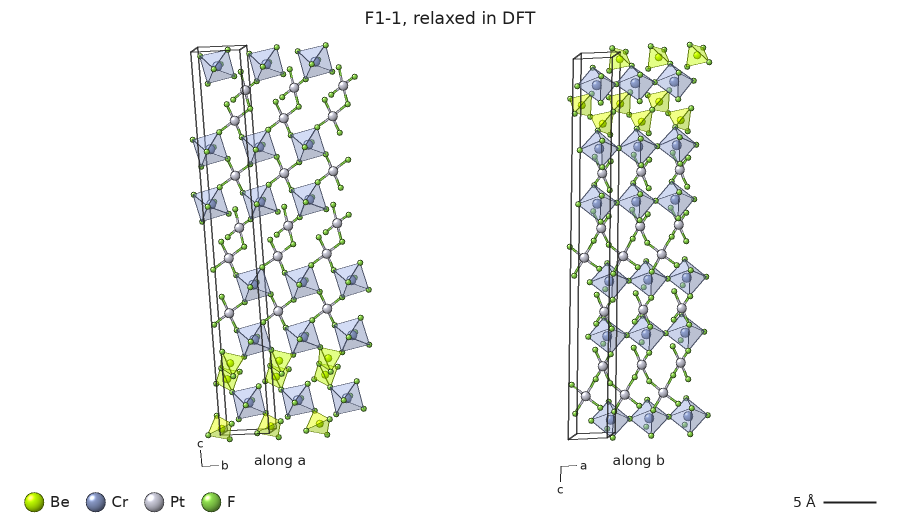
F1-1, relaxed in DFT, seen along a (left) and along b (right), with its conventional cell outlined. Polyhedra are drawn round Be and Cr.

Volume 12.25 Å³/atom. Energy +26.9 meV/atom above DFT's lowest, where the learned potential had +2.1 above its own lowest of these.
On the final k-mesh, 7×5×1, the largest force is 0.018 eV/Å.
The gap is 1.60 eV, and the smallest direct one 1.78 eV.
The valence top lies at k = (0.429, 0.000, 0.000) in the calculated cell's axes in the up spin, and is 64% Pt d, 26% Pt s, 7% F p and 3% Cr d. Its inverse masses along x, y and z are 0.17, 0.12 and 0.00 per electron mass.
The conduction bottom lies at k = (0.000, 0.400, 0.000) in the calculated cell's axes in the up spin, and is 78% Cr d, 12% Pt d, 5% F p and 3% F s. Its inverse masses along x, y and z are 2.02, 0.12 and 0.00 per electron mass.
The net moment's size is 18.00 μB for the 51 atoms, with Cr 2.68 in the atoms' spheres.
The relaxation and the bands in r²SCAN+rVV10 took 14552 s on 16 CPU cores (AMD EPYC).
The density of states per eV and atom, smeared by 0.1 eV, against the energy in eV from the valence top. An orbital's share counts only what lies in the atoms' spheres. Energies with no states are left out. Columns: total, F p, Cr d, Pt s, Pt d, up, down.
-8.0: 0.49 0.30 0.01 0.10 0.09 0.29 0.20
-7.8: 0.61 0.38 0.02 0.10 0.09 0.33 0.28
-7.6: 0.64 0.42 0.02 0.08 0.06 0.30 0.34
-7.4: 0.54 0.36 0.03 0.04 0.03 0.30 0.25
-7.2: 0.72 0.47 0.04 0.06 0.05 0.37 0.35
-7.0: 0.65 0.43 0.04 0.04 0.03 0.33 0.32
-6.8: 0.76 0.51 0.04 0.01 0.03 0.43 0.33
-6.6: 0.96 0.64 0.04 0.01 0.05 0.49 0.47
-6.4: 1.09 0.74 0.04 0.01 0.05 0.57 0.52
-6.2: 1.13 0.79 0.04 0.01 0.04 0.57 0.56
-6.0: 0.95 0.66 0.04 0.01 0.03 0.48 0.47
-5.8: 0.83 0.58 0.04 0.00 0.03 0.44 0.38
-5.6: 0.87 0.61 0.04 0.00 0.03 0.43 0.44
-5.4: 0.88 0.63 0.03 0.00 0.03 0.42 0.47
-5.2: 0.86 0.63 0.03 0.00 0.03 0.41 0.45
-5.0: 0.90 0.66 0.02 0.01 0.03 0.46 0.44
-4.8: 1.02 0.77 0.02 0.01 0.03 0.51 0.51
-4.6: 1.15 0.89 0.02 0.00 0.03 0.57 0.58
-4.4: 1.21 0.96 0.02 0.00 0.03 0.62 0.59
-4.2: 1.46 1.18 0.01 0.00 0.02 0.78 0.68
-4.0: 1.41 1.16 0.01 0.00 0.02 0.67 0.74
-3.8: 1.05 0.88 0.01 0.00 0.01 0.44 0.61
-3.6: 0.65 0.56 0.00 0.00 0.00 0.25 0.40
-3.4: 0.30 0.26 0.00 0.00 0.00 0.10 0.20
-3.2: 0.02 0.02 0.00 0.00 0.00 0.00 0.01
-1.8: 0.03 0.00 0.02 0.00 0.00 0.03 0.00
-1.6: 0.19 0.02 0.12 0.00 0.03 0.19 0.00
-1.4: 0.42 0.04 0.27 0.00 0.06 0.41 0.01
-1.2: 0.56 0.07 0.31 0.00 0.13 0.50 0.06
-1.0: 0.68 0.09 0.27 0.01 0.26 0.49 0.18
-0.8: 0.99 0.13 0.20 0.03 0.57 0.58 0.41
-0.6: 0.93 0.12 0.09 0.05 0.63 0.51 0.42
-0.4: 1.21 0.14 0.05 0.17 0.86 0.54 0.66
-0.2: 1.12 0.13 0.05 0.19 0.78 0.64 0.48
0.0: 0.34 0.03 0.01 0.08 0.24 0.21 0.13
0.2: 0.01 0.00 0.00 0.00 0.01 0.01 0.00
1.6: 0.04 0.00 0.04 0.00 0.00 0.04 0.00
1.8: 0.08 0.01 0.04 0.00 0.02 0.07 0.01
2.0: 0.23 0.03 0.08 0.00 0.10 0.16 0.07
2.2: 0.34 0.05 0.12 0.01 0.14 0.21 0.13
2.4: 0.30 0.05 0.07 0.01 0.15 0.15 0.15
2.6: 0.27 0.05 0.08 0.01 0.12 0.16 0.12
2.8: 0.31 0.05 0.15 0.01 0.08 0.20 0.10
3.0: 0.29 0.04 0.19 0.01 0.03 0.22 0.08
3.2: 0.48 0.05 0.34 0.01 0.04 0.17 0.32
3.4: 0.61 0.06 0.45 0.01 0.04 0.11 0.50
3.6: 0.82 0.08 0.62 0.01 0.04 0.13 0.68
3.8: 0.48 0.06 0.36 0.01 0.02 0.11 0.37
4.0: 0.25 0.03 0.18 0.02 0.01 0.04 0.21
4.2: 0.28 0.03 0.20 0.04 0.01 0.01 0.27
4.4: 0.24 0.03 0.15 0.03 0.02 0.02 0.21
4.6: 0.12 0.02 0.07 0.01 0.01 0.01 0.11
4.8: 0.12 0.02 0.07 0.02 0.01 0.02 0.11
5.0: 0.15 0.03 0.07 0.05 0.01 0.04 0.11
5.2: 0.11 0.02 0.03 0.05 0.01 0.03 0.08
5.4: 0.06 0.01 0.00 0.04 0.01 0.03 0.03
5.6: 0.06 0.01 0.00 0.05 0.01 0.03 0.03
5.8: 0.05 0.01 0.00 0.04 0.01 0.03 0.03
6.0: 0.10 0.02 0.00 0.07 0.01 0.06 0.04
6.2: 0.12 0.02 0.00 0.07 0.01 0.05 0.07
6.4: 0.11 0.02 0.00 0.07 0.01 0.06 0.05
6.6: 0.14 0.02 0.00 0.09 0.01 0.07 0.07
6.8: 0.10 0.02 0.00 0.07 0.01 0.05 0.05
7.0: 0.16 0.03 0.00 0.12 0.01 0.09 0.07
7.2: 0.15 0.02 0.00 0.11 0.01 0.07 0.08
7.4: 0.15 0.03 0.00 0.14 0.01 0.08 0.08
7.6: 0.14 0.02 0.00 0.12 0.01 0.07 0.07
7.8: 0.14 0.02 0.00 0.06 0.00 0.07 0.07
8.0: 0.16 0.02 0.00 0.05 0.00 0.08 0.08
8.2: 0.14 0.01 0.00 0.06 0.00 0.07 0.07
8.4: 0.17 0.02 0.00 0.06 0.00 0.09 0.08
8.6: 0.14 0.02 0.00 0.03 0.00 0.07 0.07
8.8: 0.13 0.01 0.00 0.02 0.00 0.06 0.06
9.0: 0.11 0.01 0.00 0.02 0.00 0.06 0.06
9.2: 0.09 0.01 0.00 0.01 0.00 0.05 0.04
9.4: 0.10 0.01 0.00 0.01 0.00 0.05 0.04
9.6: 0.11 0.01 0.00 0.01 0.00 0.06 0.05
9.8: 0.16 0.02 0.00 0.02 0.00 0.09 0.07
10.0: 0.16 0.02 0.00 0.02 0.00 0.08 0.08
10.2: 0.17 0.02 0.00 0.02 0.00 0.09 0.08
10.4: 0.19 0.02 0.00 0.02 0.00 0.10 0.09
10.6: 0.22 0.03 0.00 0.03 0.00 0.11 0.11
10.8: 0.21 0.02 0.00 0.02 0.00 0.10 0.11
11.0: 0.23 0.03 0.00 0.02 0.00 0.13 0.10
11.2: 0.25 0.03 0.00 0.03 0.00 0.13 0.12
11.4: 0.25 0.03 0.00 0.02 0.00 0.12 0.13
11.6: 0.27 0.03 0.00 0.03 0.00 0.14 0.12
11.8: 0.29 0.03 0.00 0.03 0.00 0.15 0.14
12.0: 0.28 0.03 0.00 0.03 0.00 0.14 0.14
12.2: 0.27 0.03 0.00 0.03 0.00 0.12 0.15
12.4: 0.25 0.03 0.00 0.03 0.00 0.13 0.12

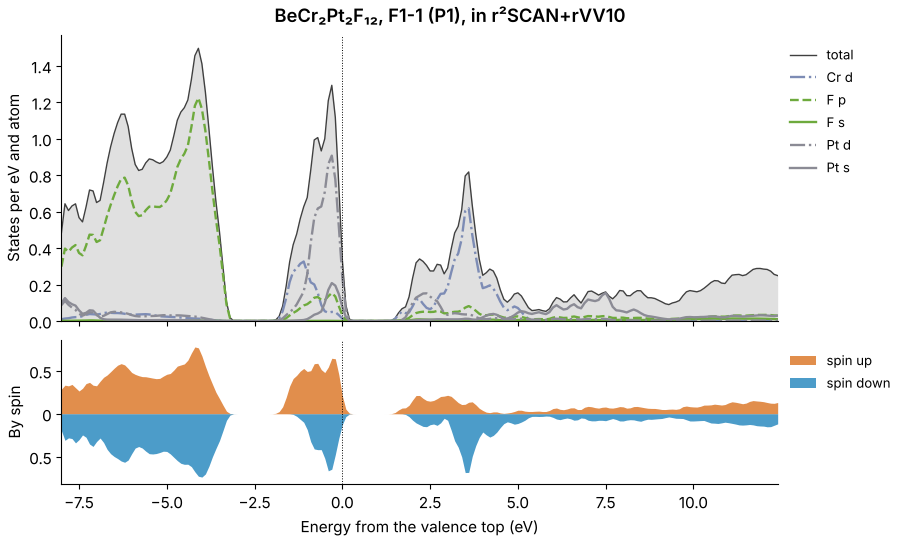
Density of states of F1-1, smeared by 0.1 eV. The gap on the k-mesh is 1.60 eV. The valence top has most weight on Pt d, and the conduction bottom on Cr d. No bands along a path were calculated for this cell of 51 atoms.

F1-15, an ordering of polymorph F1, has 51 atoms in the cell that was calculated.
Its relaxation, from the learned potential's structure, with the volume in Å³/atom, the pressure in GPa, the largest force in eV/Å and the energy in meV/atom above the last step's:
12.051 +0.94 0.390 +1.65
11.812 +2.00 0.409 +1.53
11.943 -0.07 0.050 +0.03
11.949 +0.04 0.024 0.00
Relaxed:
P1; a 3.801, b 4.923, c 35.302, α 91.7, β 92.4, γ 112.4
Be 0.028 0.972 0.996
Be 0.989 0.039 0.823
Be 0.455 0.924 0.874
Cr 0.634 0.503 0.243
Cr 0.561 0.498 0.057
Cr 0.805 0.454 0.615
Cr 0.770 0.556 0.391
Cr 0.994 0.449 0.935
Cr 0.951 0.509 0.763
Pt 0.303 0.891 0.168
Pt 0.897 0.110 0.133
Pt 0.823 0.074 0.465
Pt 0.285 0.935 0.542
Pt 0.702 0.030 0.317
Pt 0.878 0.982 0.689
F 0.722 0.714 0.197
F 0.470 0.283 0.103
F 0.164 0.651 0.122
F 0.034 0.348 0.179
F 0.436 0.119 0.218
F 0.143 0.520 0.247
F 0.762 0.879 0.082
F 0.052 0.482 0.054
F 0.838 0.881 0.269
F 0.542 0.315 0.290
F 0.348 0.129 0.028
F 0.679 0.721 0.012
F 0.866 0.641 0.568
F 0.678 0.369 0.438
F 0.686 0.225 0.513
F 0.960 0.784 0.494
F 0.614 0.075 0.589
F 0.304 0.453 0.615
F 0.973 0.935 0.417
F 0.270 0.557 0.391
F 0.012 0.833 0.641
F 0.714 0.267 0.662
F 0.569 0.177 0.365
F 0.862 0.744 0.344
F 0.117 0.668 0.890
F 0.901 0.304 0.809
F 0.635 0.814 0.841
F 0.306 0.145 0.856
F 0.772 0.085 0.906
F 0.495 0.449 0.935
F 0.115 0.883 0.791
F 0.450 0.508 0.762
F 0.170 0.816 0.964
F 0.914 0.219 0.979
F 0.745 0.131 0.737
F 0.041 0.698 0.716
Be has 4 F at 1.55–1.57 Å; Cr has 6 F at 1.90–1.94 Å; Pt has 2 or 4 F at 1.91–2.02 Å; Pt–Pt contacts of 2.50 Å.
By those neighbours, the Be polyhedra share corners with one another and form isolated groups and chains; the Cr polyhedra share corners with one another and form chains; the Pt polyhedra share corners with one another and form isolated groups and chains. All the bonds between cations and anions together form sheets.

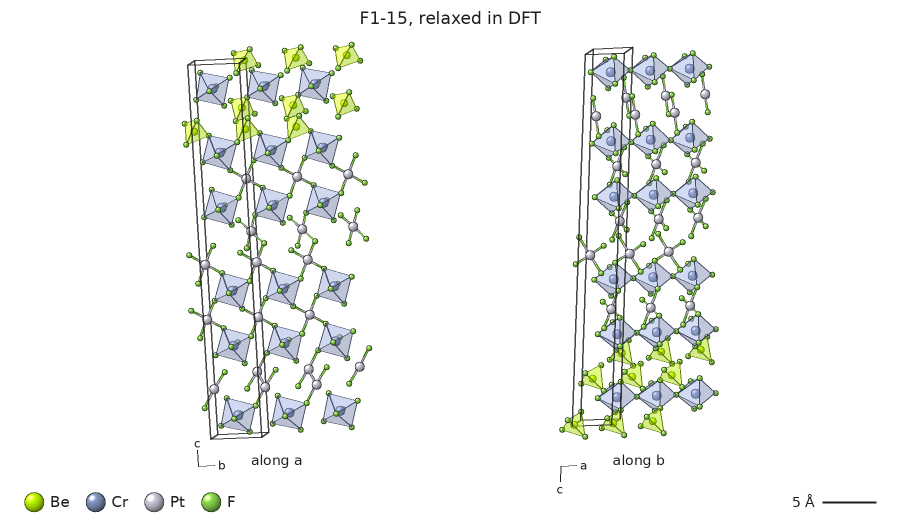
F1-15, relaxed in DFT, seen along a (left) and along b (right), with its conventional cell outlined. Polyhedra are drawn round Be and Cr.

Volume 11.95 Å³/atom. Energy +27.1 meV/atom above DFT's lowest, where the learned potential had +13.8 above its own lowest of these.
On the final k-mesh, 7×5×1, the largest force is 0.036 eV/Å.
The gap is 0.25 eV, and the smallest direct one 0.35 eV.
The valence top lies at k = (0.429, 0.000, 0.000) in the calculated cell's axes in the up spin, and is 63% Pt d, 30% Pt s and 4% F p. Its inverse masses along x, y and z are 0.23, 0.14 and 0.00 per electron mass.
The conduction bottom lies at k = (-0.286, 0.400, 0.000) in the calculated cell's axes in the up spin, and is 72% Pt d, 13% Pt s, 9% F p and 4% Cr d. Its inverse masses along x, y and z are 1.57, 0.08 and 0.00 per electron mass.
The net moment's size is 18.00 μB for the 51 atoms, with Cr 2.68 in the atoms' spheres.
The relaxation and the bands in r²SCAN+rVV10 took 10091 s on 16 CPU cores (AMD EPYC), not counting earlier runs of it.
The density of states per eV and atom, smeared by 0.1 eV, against the energy in eV from the valence top. An orbital's share counts only what lies in the atoms' spheres. Energies with no states are left out. Columns: total, F p, Cr d, Pt s, Pt d, up, down.
-8.0: 0.43 0.26 0.01 0.10 0.07 0.26 0.17
-7.8: 0.62 0.39 0.02 0.10 0.09 0.33 0.30
-7.6: 0.67 0.43 0.03 0.08 0.07 0.33 0.33
-7.4: 0.58 0.38 0.03 0.05 0.04 0.30 0.29
-7.2: 0.72 0.45 0.04 0.06 0.06 0.38 0.34
-7.0: 0.73 0.47 0.04 0.04 0.05 0.38 0.36
-6.8: 0.78 0.50 0.04 0.02 0.05 0.41 0.37
-6.6: 0.94 0.62 0.04 0.01 0.06 0.50 0.44
-6.4: 1.10 0.74 0.04 0.01 0.06 0.57 0.53
-6.2: 1.10 0.75 0.04 0.01 0.06 0.54 0.56
-6.0: 0.90 0.62 0.03 0.01 0.04 0.45 0.45
-5.8: 0.82 0.55 0.03 0.01 0.04 0.44 0.38
-5.6: 0.88 0.60 0.03 0.01 0.05 0.45 0.43
-5.4: 0.90 0.63 0.03 0.01 0.05 0.43 0.48
-5.2: 0.89 0.63 0.03 0.01 0.05 0.44 0.45
-5.0: 0.87 0.63 0.02 0.01 0.04 0.43 0.44
-4.8: 0.91 0.67 0.02 0.01 0.04 0.45 0.46
-4.6: 1.03 0.79 0.02 0.01 0.04 0.53 0.51
-4.4: 1.22 0.95 0.02 0.01 0.04 0.65 0.57
-4.2: 1.49 1.19 0.02 0.01 0.04 0.77 0.72
-4.0: 1.42 1.15 0.01 0.01 0.03 0.66 0.76
-3.8: 1.05 0.86 0.01 0.00 0.03 0.46 0.59
-3.6: 0.75 0.59 0.00 0.01 0.05 0.32 0.44
-3.4: 0.51 0.38 0.00 0.01 0.06 0.21 0.30
-3.2: 0.16 0.08 0.00 0.02 0.05 0.06 0.10
-3.0: 0.06 0.02 0.00 0.02 0.03 0.03 0.03
-2.8: 0.08 0.03 0.00 0.02 0.03 0.04 0.04
-2.6: 0.07 0.03 0.00 0.02 0.03 0.03 0.04
-2.4: 0.05 0.02 0.00 0.01 0.03 0.03 0.03
-2.2: 0.12 0.04 0.00 0.01 0.07 0.07 0.05
-2.0: 0.14 0.04 0.01 0.01 0.07 0.08 0.07
-1.8: 0.19 0.04 0.04 0.00 0.08 0.12 0.07
-1.6: 0.31 0.04 0.14 0.00 0.09 0.26 0.05
-1.4: 0.53 0.08 0.27 0.00 0.14 0.45 0.08
-1.2: 0.62 0.09 0.32 0.01 0.15 0.52 0.09
-1.0: 0.62 0.10 0.27 0.01 0.20 0.48 0.14
-0.8: 0.77 0.12 0.16 0.03 0.42 0.46 0.31
-0.6: 0.71 0.09 0.07 0.04 0.47 0.38 0.32
-0.4: 0.88 0.10 0.04 0.12 0.62 0.40 0.48
-0.2: 0.73 0.09 0.04 0.12 0.51 0.44 0.29
0.0: 0.21 0.02 0.01 0.05 0.15 0.13 0.08
0.2: 0.05 0.00 0.00 0.01 0.03 0.03 0.02
0.4: 0.08 0.01 0.00 0.00 0.07 0.04 0.05
0.6: 0.05 0.01 0.00 0.01 0.03 0.03 0.02
0.8: 0.03 0.00 0.00 0.01 0.02 0.01 0.02
1.0: 0.02 0.00 0.00 0.00 0.01 0.01 0.01
1.2: 0.08 0.02 0.01 0.01 0.05 0.04 0.04
1.4: 0.07 0.01 0.01 0.01 0.04 0.04 0.03
1.6: 0.06 0.01 0.03 0.00 0.02 0.05 0.01
1.8: 0.08 0.01 0.05 0.00 0.02 0.07 0.01
2.0: 0.19 0.03 0.08 0.00 0.07 0.15 0.05
2.2: 0.28 0.04 0.11 0.01 0.11 0.17 0.11
2.4: 0.27 0.04 0.10 0.01 0.10 0.16 0.11
2.6: 0.26 0.04 0.12 0.01 0.07 0.19 0.08
2.8: 0.28 0.04 0.17 0.01 0.04 0.20 0.07
3.0: 0.34 0.04 0.24 0.01 0.03 0.16 0.18
3.2: 0.52 0.04 0.39 0.01 0.03 0.11 0.41
3.4: 0.63 0.06 0.47 0.02 0.03 0.10 0.53
3.6: 0.73 0.08 0.54 0.03 0.04 0.12 0.62
3.8: 0.41 0.05 0.30 0.02 0.02 0.08 0.33
4.0: 0.30 0.04 0.21 0.03 0.01 0.05 0.25
4.2: 0.24 0.03 0.15 0.04 0.02 0.03 0.21
4.4: 0.18 0.03 0.10 0.04 0.01 0.02 0.16
4.6: 0.15 0.03 0.09 0.03 0.01 0.01 0.14
4.8: 0.11 0.02 0.06 0.03 0.01 0.02 0.09
5.0: 0.12 0.02 0.05 0.05 0.01 0.04 0.08
5.2: 0.10 0.02 0.03 0.05 0.01 0.02 0.08
5.4: 0.05 0.01 0.01 0.03 0.01 0.02 0.03
5.6: 0.04 0.01 0.00 0.03 0.01 0.02 0.02
5.8: 0.06 0.01 0.00 0.06 0.01 0.04 0.02
6.0: 0.10 0.02 0.00 0.08 0.01 0.05 0.05
6.2: 0.09 0.01 0.00 0.06 0.01 0.04 0.04
6.4: 0.08 0.01 0.00 0.05 0.01 0.04 0.04
6.6: 0.11 0.02 0.00 0.08 0.01 0.06 0.05
6.8: 0.10 0.02 0.00 0.08 0.01 0.05 0.05
7.0: 0.13 0.02 0.00 0.11 0.01 0.07 0.06
7.2: 0.15 0.02 0.00 0.14 0.01 0.07 0.08
7.4: 0.13 0.02 0.00 0.13 0.01 0.06 0.07
7.6: 0.11 0.02 0.00 0.08 0.01 0.06 0.05
7.8: 0.14 0.02 0.00 0.05 0.00 0.08 0.07
8.0: 0.15 0.02 0.00 0.04 0.00 0.07 0.08
8.2: 0.13 0.01 0.00 0.05 0.00 0.06 0.07
8.4: 0.13 0.01 0.00 0.04 0.00 0.07 0.06
8.6: 0.14 0.02 0.00 0.04 0.00 0.08 0.07
8.8: 0.13 0.01 0.00 0.03 0.00 0.06 0.07
9.0: 0.10 0.01 0.00 0.01 0.00 0.05 0.05
9.2: 0.10 0.01 0.00 0.01 0.00 0.06 0.04
9.4: 0.12 0.01 0.00 0.02 0.00 0.06 0.06
9.6: 0.16 0.02 0.00 0.03 0.00 0.09 0.07
9.8: 0.17 0.02 0.00 0.03 0.00 0.08 0.08
10.0: 0.16 0.02 0.00 0.02 0.00 0.08 0.08
10.2: 0.19 0.02 0.00 0.03 0.00 0.10 0.09
10.4: 0.20 0.02 0.00 0.03 0.00 0.09 0.10
10.6: 0.20 0.02 0.00 0.02 0.00 0.10 0.10
10.8: 0.21 0.02 0.00 0.02 0.00 0.11 0.10
11.0: 0.24 0.03 0.00 0.03 0.00 0.12 0.11
11.2: 0.24 0.03 0.00 0.02 0.00 0.12 0.12
11.4: 0.25 0.03 0.00 0.03 0.00 0.14 0.12
11.6: 0.29 0.03 0.00 0.03 0.00 0.15 0.14
11.8: 0.27 0.03 0.00 0.03 0.00 0.14 0.14
12.0: 0.28 0.03 0.00 0.03 0.00 0.13 0.14
12.2: 0.26 0.03 0.00 0.03 0.00 0.13 0.13
12.4: 0.27 0.03 0.00 0.04 0.00 0.13 0.14
12.6: 0.25 0.03 0.00 0.04 0.00 0.12 0.13

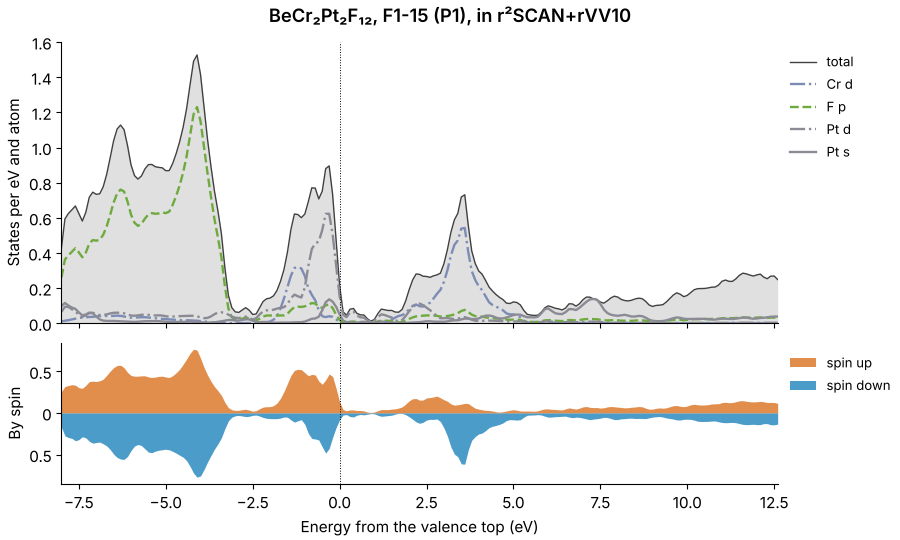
Density of states of F1-15, smeared by 0.1 eV. The gap on the k-mesh is 0.25 eV. The valence top has most weight on Pt d, and the conduction bottom on Pt d. No bands along a path were calculated for this cell of 51 atoms.

F1-4, an ordering of polymorph F1, has 51 atoms in the cell that was calculated.
Its relaxation, from the learned potential's structure, with the volume in Å³/atom, the pressure in GPa, the largest force in eV/Å and the energy in meV/atom above the last step's:
12.436 +0.64 0.226 +1.99
12.202 +1.47 0.220 +1.27
12.260 -0.18 0.048 +0.13
12.244 +0.07 0.027 0.00
Relaxed:
P1; a 3.824, b 4.828, c 36.893, α 93.0, β 90.1, γ 113.3
Be 0.327 0.273 0.192
Be 0.738 0.095 0.144
Be 0.964 0.658 0.668
Cr 0.335 0.794 0.249
Cr 0.230 0.570 0.086
Cr 0.445 0.132 0.609
Cr 0.286 0.855 0.392
Cr 0.141 0.488 0.943
Cr 0.982 0.186 0.726
Pt 0.684 0.029 0.014
Pt 0.286 0.396 0.464
Pt 0.893 0.594 0.538
Pt 0.309 0.325 0.321
Pt 0.991 0.734 0.798
Pt 0.599 0.944 0.871
F 0.251 0.555 0.205
F 0.382 0.813 0.130
F 0.611 0.343 0.160
F 0.951 0.023 0.175
F 0.485 0.154 0.223
F 0.835 0.794 0.251
F 0.018 0.214 0.112
F 0.731 0.573 0.084
F 0.144 0.429 0.274
F 0.460 0.021 0.295
F 0.406 0.933 0.060
F 0.131 0.340 0.040
F 0.342 0.901 0.564
F 0.417 0.081 0.438
F 0.455 0.285 0.510
F 0.169 0.711 0.492
F 0.616 0.492 0.584
F 0.946 0.132 0.609
F 0.100 0.491 0.418
F 0.786 0.854 0.392
F 0.250 0.776 0.636
F 0.598 0.387 0.653
F 0.473 0.221 0.368
F 0.156 0.629 0.347
F 0.045 0.261 0.897
F 0.115 0.418 0.771
F 0.167 0.627 0.843
F 0.878 0.052 0.825
F 0.321 0.853 0.917
F 0.641 0.488 0.943
F 0.797 0.826 0.752
F 0.482 0.185 0.727
F 0.962 0.124 0.968
F 0.237 0.716 0.988
F 0.137 0.542 0.699
F 0.873 0.930 0.682
Be has 4 F at 1.55–1.56 Å; Cr has 6 F at 1.90–1.92 Å; Pt has 4 F at 1.98–1.99 Å.
By those neighbours, the Be polyhedra share corners with one another and form isolated groups and chains; the Cr polyhedra share corners with one another and form chains; the Pt polyhedra share corners with one another and form isolated groups and chains. All the bonds between cations and anions together form a three-dimensional network.

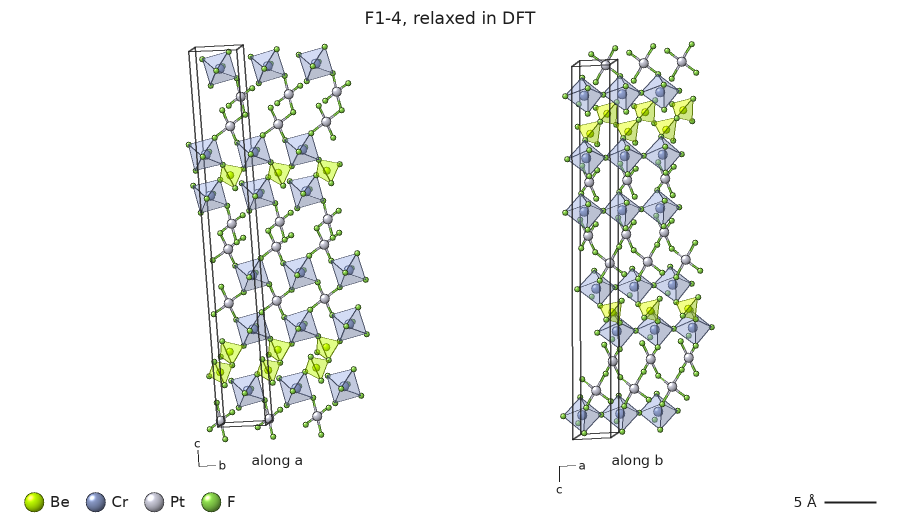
F1-4, relaxed in DFT, seen along a (left) and along b (right), with its conventional cell outlined. Polyhedra are drawn round Be and Cr.

Volume 12.24 Å³/atom. Energy +27.0 meV/atom above DFT's lowest, where the learned potential had +2.8 above its own lowest of these.
On the final k-mesh, 7×5×1, the largest force is 0.029 eV/Å.
The gap is 1.61 eV, and the smallest direct one 1.79 eV.
The valence top lies at k = (0.429, 0.000, 0.000) in the calculated cell's axes in the up spin, and is 64% Pt d, 25% Pt s, 8% F p and 3% Cr d. Its inverse masses along x, y and z are 0.20, 0.11 and 0.00 per electron mass.
The conduction bottom lies at k = (0.000, 0.400, 0.000) in the calculated cell's axes in the up spin, and is 78% Cr d, 12% Pt d, 5% F p and 3% F s. Its inverse masses along x, y and z are 2.05, 0.13 and 0.00 per electron mass.
The net moment's size is 18.00 μB for the 51 atoms, with Cr 2.68 in the atoms' spheres.
The relaxation and the bands in r²SCAN+rVV10 took 15009 s on 16 CPU cores (Intel(R) Xeon(R) Processor).
The density of states per eV and atom, smeared by 0.1 eV, against the energy in eV from the valence top. An orbital's share counts only what lies in the atoms' spheres. Energies with no states are left out. Columns: total, F p, Cr d, Pt s, Pt d, up, down.
-8.0: 0.48 0.29 0.01 0.09 0.08 0.29 0.19
-7.8: 0.66 0.41 0.02 0.11 0.10 0.34 0.31
-7.6: 0.56 0.36 0.02 0.08 0.05 0.26 0.30
-7.4: 0.58 0.39 0.03 0.04 0.03 0.32 0.26
-7.2: 0.68 0.45 0.04 0.06 0.04 0.34 0.35
-7.0: 0.66 0.44 0.03 0.03 0.03 0.34 0.31
-6.8: 0.78 0.52 0.04 0.01 0.03 0.43 0.36
-6.6: 0.96 0.64 0.05 0.01 0.05 0.50 0.46
-6.4: 1.07 0.72 0.04 0.01 0.05 0.56 0.51
-6.2: 1.15 0.79 0.04 0.01 0.04 0.58 0.57
-6.0: 0.97 0.68 0.04 0.00 0.03 0.49 0.48
-5.8: 0.83 0.58 0.04 0.00 0.02 0.45 0.38
-5.6: 0.87 0.61 0.04 0.00 0.03 0.42 0.44
-5.4: 0.87 0.62 0.03 0.00 0.03 0.40 0.46
-5.2: 0.85 0.62 0.03 0.00 0.03 0.40 0.45
-5.0: 0.87 0.64 0.02 0.00 0.03 0.45 0.42
-4.8: 1.01 0.76 0.02 0.00 0.03 0.51 0.50
-4.6: 1.15 0.90 0.02 0.00 0.03 0.57 0.59
-4.4: 1.20 0.95 0.01 0.00 0.03 0.62 0.58
-4.2: 1.45 1.18 0.01 0.00 0.03 0.78 0.67
-4.0: 1.46 1.20 0.01 0.00 0.02 0.70 0.76
-3.8: 1.09 0.91 0.01 0.00 0.01 0.47 0.62
-3.6: 0.68 0.58 0.00 0.00 0.00 0.25 0.43
-3.4: 0.25 0.22 0.00 0.00 0.00 0.08 0.18
-3.2: 0.01 0.01 0.00 0.00 0.00 0.00 0.01
-1.8: 0.02 0.00 0.01 0.00 0.00 0.02 0.00
-1.6: 0.18 0.02 0.12 0.00 0.03 0.18 0.00
-1.4: 0.42 0.04 0.28 0.00 0.06 0.42 0.01
-1.2: 0.57 0.07 0.32 0.00 0.13 0.51 0.06
-1.0: 0.64 0.09 0.26 0.01 0.24 0.47 0.17
-0.8: 0.99 0.13 0.20 0.03 0.56 0.57 0.42
-0.6: 0.95 0.12 0.09 0.05 0.64 0.53 0.42
-0.4: 1.20 0.13 0.05 0.17 0.85 0.55 0.66
-0.2: 1.14 0.14 0.05 0.20 0.79 0.65 0.49
0.0: 0.35 0.03 0.01 0.08 0.25 0.22 0.13
0.2: 0.01 0.00 0.00 0.00 0.01 0.01 0.00
1.6: 0.04 0.00 0.03 0.00 0.00 0.04 0.00
1.8: 0.07 0.01 0.04 0.00 0.02 0.06 0.01
2.0: 0.23 0.03 0.08 0.00 0.10 0.16 0.07
2.2: 0.36 0.05 0.13 0.01 0.15 0.23 0.13
2.4: 0.32 0.05 0.08 0.01 0.15 0.16 0.15
2.6: 0.28 0.05 0.09 0.01 0.12 0.16 0.12
2.8: 0.26 0.04 0.12 0.01 0.07 0.16 0.10
3.0: 0.30 0.04 0.19 0.01 0.03 0.23 0.07
3.2: 0.49 0.05 0.34 0.01 0.05 0.17 0.32
3.4: 0.61 0.06 0.44 0.01 0.04 0.12 0.48
3.6: 0.83 0.08 0.63 0.01 0.04 0.13 0.71
3.8: 0.49 0.06 0.36 0.01 0.02 0.11 0.37
4.0: 0.23 0.03 0.17 0.02 0.01 0.03 0.20
4.2: 0.29 0.04 0.20 0.03 0.01 0.01 0.28
4.4: 0.25 0.03 0.15 0.03 0.02 0.02 0.22
4.6: 0.12 0.02 0.07 0.01 0.01 0.00 0.11
4.8: 0.12 0.02 0.06 0.02 0.01 0.02 0.10
5.0: 0.15 0.03 0.07 0.04 0.01 0.04 0.11
5.2: 0.11 0.02 0.03 0.05 0.01 0.04 0.07
5.4: 0.05 0.01 0.00 0.03 0.01 0.02 0.03
5.6: 0.06 0.01 0.00 0.04 0.01 0.03 0.02
5.8: 0.06 0.01 0.00 0.05 0.01 0.03 0.03
6.0: 0.11 0.02 0.00 0.08 0.01 0.06 0.05
6.2: 0.12 0.02 0.00 0.07 0.01 0.05 0.07
6.4: 0.08 0.01 0.00 0.05 0.01 0.04 0.04
6.6: 0.15 0.03 0.00 0.10 0.01 0.08 0.07
6.8: 0.11 0.02 0.00 0.08 0.01 0.05 0.06
7.0: 0.15 0.02 0.00 0.11 0.01 0.07 0.07
7.2: 0.15 0.02 0.00 0.10 0.01 0.08 0.07
7.4: 0.16 0.03 0.00 0.14 0.01 0.08 0.08
7.6: 0.14 0.02 0.00 0.13 0.01 0.07 0.07
7.8: 0.13 0.02 0.00 0.06 0.00 0.06 0.06
8.0: 0.17 0.02 0.00 0.06 0.00 0.09 0.08
8.2: 0.14 0.02 0.00 0.05 0.00 0.07 0.07
8.4: 0.17 0.02 0.00 0.06 0.00 0.09 0.08
8.6: 0.14 0.01 0.00 0.03 0.00 0.07 0.07
8.8: 0.12 0.01 0.00 0.03 0.00 0.06 0.06
9.0: 0.12 0.01 0.00 0.02 0.00 0.07 0.05
9.2: 0.10 0.01 0.00 0.01 0.00 0.05 0.05
9.4: 0.10 0.01 0.00 0.01 0.00 0.05 0.04
9.6: 0.12 0.01 0.00 0.01 0.00 0.06 0.06
9.8: 0.15 0.02 0.00 0.02 0.00 0.09 0.06
10.0: 0.17 0.02 0.00 0.03 0.00 0.08 0.09
10.2: 0.16 0.02 0.00 0.02 0.00 0.08 0.08
10.4: 0.19 0.02 0.00 0.02 0.00 0.10 0.09
10.6: 0.22 0.03 0.00 0.02 0.00 0.11 0.11
10.8: 0.23 0.03 0.00 0.02 0.00 0.11 0.12
11.0: 0.24 0.03 0.00 0.02 0.00 0.13 0.11
11.2: 0.25 0.03 0.00 0.02 0.00 0.12 0.13
11.4: 0.25 0.03 0.00 0.02 0.00 0.13 0.12
11.6: 0.26 0.03 0.00 0.03 0.00 0.14 0.12
11.8: 0.29 0.03 0.00 0.03 0.00 0.15 0.14
12.0: 0.29 0.03 0.00 0.04 0.00 0.15 0.14
12.2: 0.27 0.03 0.00 0.03 0.00 0.12 0.15

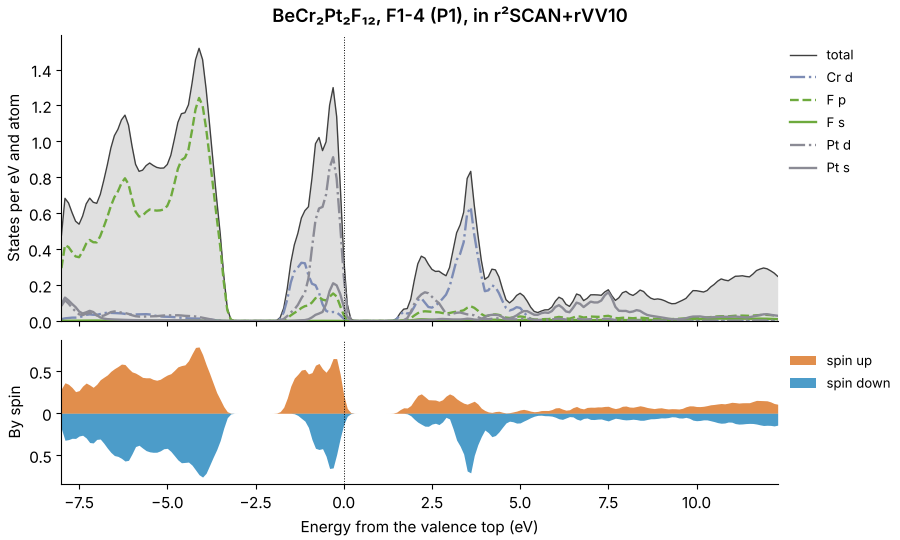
Density of states of F1-4, smeared by 0.1 eV. The gap on the k-mesh is 1.61 eV. The valence top has most weight on Pt d, and the conduction bottom on Cr d. No bands along a path were calculated for this cell of 51 atoms.

F1-SQS, a special quasirandom structure of polymorph F1, has 51 atoms in the cell that was calculated.
Relaxed:
P1; a 3.815, b 4.770, c 37.648, α 92.9, β 90.2, γ 113.0
Be 0.072 0.903 0.883
Be 0.100 0.960 0.998
Be 0.749 0.057 0.117
Cr 0.671 0.558 0.746
Cr 0.085 0.431 0.940
Cr 0.726 0.561 0.393
Cr 0.703 0.485 0.606
Cr 0.616 0.486 0.055
Cr 0.756 0.489 0.253
Pt 0.169 0.069 0.817
Pt 0.213 0.956 0.536
Pt 0.775 0.092 0.463
Pt 0.188 0.022 0.676
Pt 0.268 0.966 0.183
Pt 0.242 0.025 0.323
F 0.587 0.378 0.791
F 0.174 0.647 0.897
F 0.418 0.161 0.865
F 0.801 0.781 0.849
F 0.875 0.953 0.771
F 0.172 0.559 0.746
F 0.911 0.050 0.913
F 0.584 0.429 0.940
F 0.480 0.166 0.722
F 0.747 0.740 0.702
F 0.254 0.810 0.967
F 0.997 0.216 0.982
F 0.620 0.381 0.438
F 0.778 0.666 0.561
F 0.917 0.803 0.490
F 0.634 0.245 0.509
F 0.930 0.953 0.418
F 0.225 0.561 0.393
F 0.511 0.093 0.581
F 0.203 0.485 0.606
F 0.536 0.169 0.368
F 0.800 0.743 0.348
F 0.896 0.878 0.631
F 0.629 0.304 0.651
F 0.548 0.270 0.097
F 0.827 0.678 0.208
F 0.981 0.863 0.137
F 0.707 0.218 0.155
F 0.750 0.870 0.082
F 0.114 0.483 0.056
F 0.569 0.093 0.229
F 0.255 0.487 0.253
F 0.409 0.109 0.028
F 0.744 0.707 0.013
F 0.948 0.880 0.277
F 0.682 0.307 0.297
Be has 4 F at 1.54–1.70 Å; Cr has 6 F at 1.90–1.92 Å; Pt has 4 F at 1.98–2.00 Å.
By those neighbours, no two Be share an anion; the Cr polyhedra share corners with one another and form chains; the Pt polyhedra share corners with one another and form isolated groups and chains. All the bonds between cations and anions together form a three-dimensional network.
Volume 12.35 Å³/atom. Energy +64.5 meV/atom above DFT's lowest, where the learned potential had +39.5 above its own lowest of these.
On the final k-mesh, 7×5×1, the largest force is 0.019 eV/Å.
The gap is 1.30 eV, and the smallest direct one 1.48 eV.
The valence top lies at k = (-0.429, 0.400, 0.000) in the calculated cell's axes in the up spin, and is 62% Pt d, 30% Pt s, 4% F p and 3% Cr d. Its inverse masses along x, y and z are 0.11, 0.03 and 0.00 per electron mass.
The conduction bottom lies at k = (0.000, 0.400, 0.000) in the calculated cell's axes in the up spin, and is 91% Cr d, 4% F p and 3% F s. Its inverse masses along x, y and z are 2.52, 0.05 and 0.00 per electron mass.
The net moment's size is 18.00 μB for the 51 atoms, with Cr 2.68 in the atoms' spheres.
The relaxation and the bands in r²SCAN+rVV10 took 8338 s on 16 CPU cores (AMD EPYC).

S1, an ordered state, has 34 atoms in the cell that was calculated.
Its relaxation, from the learned potential's structure, with the volume in Å³/atom, the pressure in GPa, the largest force in eV/Å and the energy in meV/atom above the last step's:
12.386 +0.78 0.213 +1.44
12.140 +1.63 0.195 +0.97
12.252 -0.48 0.021 +0.04
12.194 +0.24 0.022 +0.08
12.221 +0.23 0.007 +0.03
12.241 +0.12 0.005 0.00
Relaxed:
C2; a 24.711, b 3.822, c 8.833, α 90.0, β 93.9, γ 90.0
Be 2b 0.000 0.408 0.500
Be 2a 0.000 0.410 0.000
Cr 4c 0.413 0.144 0.733
Cr 4c 0.413 0.672 0.233
Pt 4c 0.195 0.926 0.032
Pt 4c 0.195 0.433 0.532
F 4c 0.345 0.137 0.825
F 4c 0.263 0.699 0.111
F 4c 0.374 0.162 0.539
F 4c 0.412 0.644 0.733
F 4c 0.126 0.166 0.961
F 4c 0.453 0.683 0.425
F 4c 0.478 0.135 0.629
F 4c 0.345 0.647 0.325
F 4c 0.264 0.209 0.611
F 4c 0.411 0.171 0.232
F 4c 0.453 0.136 0.926
F 4c 0.478 0.683 0.128
Be has 4 F at 1.56 Å; Cr has 6 F at 1.90–1.92 Å; Pt has 4 F at 1.98–1.99 Å.
By those neighbours, no two Be share an anion; the Cr polyhedra share corners with one another and form chains; the Pt polyhedra share corners with one another and form chains. All the bonds between cations and anions together form a three-dimensional network.

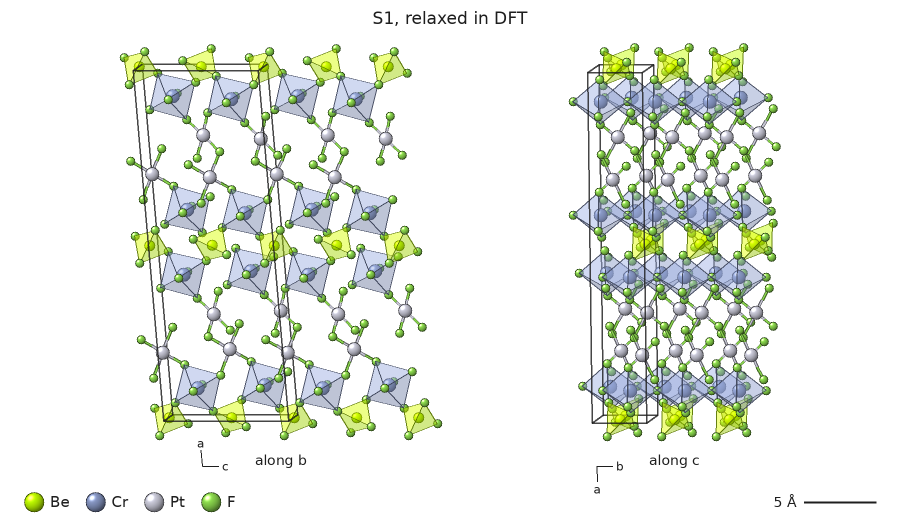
S1, relaxed in DFT, seen along b (left) and along c (right), with its conventional cell outlined. Polyhedra are drawn round Be and Cr.

Volume 12.24 Å³/atom. Energy +23.0 meV/atom above DFT's lowest, where the learned potential had 0.0 above its own lowest of these.
On the final k-mesh, 6×3×2, the largest force is 0.006 eV/Å.
The gap is 1.59 eV, and the smallest direct one 1.78 eV.
The valence top lies at k = (0.500, 0.333, 0.000) in the calculated cell's axes in the up spin, and is 66% Pt d, 26% Pt s and 6% F p, 2-fold degenerate or nearly so. Its inverse masses along x, y and z, as a mean over those bands, are 0.01, 0.22 and 0.07 per electron mass.
The conduction bottom lies at k = (0.000, 0.000, 0.500) in the calculated cell's axes in the up spin, and is 77% Cr d, 13% Pt d, 5% F p and 3% F s. Its inverse masses along x, y and z are 0.25, 2.05 and 0.18 per electron mass.
The net moment's size is 12.00 μB for the 34 atoms, with Cr 2.69 in the atoms' spheres.
The relaxation and the bands in r²SCAN+rVV10 took 4643 s on 16 CPU cores (AMD EPYC).
The density of states per eV and atom, smeared by 0.1 eV, against the energy in eV from the valence top. An orbital's share counts only what lies in the atoms' spheres. Energies with no states are left out. Columns: total, F p, Cr d, Pt s, Pt d, up, down.
-8.0: 0.63 0.39 0.01 0.13 0.12 0.37 0.26
-7.8: 0.54 0.34 0.01 0.12 0.09 0.23 0.32
-7.6: 0.38 0.25 0.02 0.02 0.02 0.25 0.13
-7.4: 0.69 0.45 0.03 0.05 0.04 0.37 0.32
-7.2: 0.73 0.48 0.04 0.06 0.05 0.36 0.37
-7.0: 0.72 0.48 0.05 0.03 0.03 0.39 0.33
-6.8: 0.87 0.58 0.05 0.02 0.03 0.43 0.43
-6.6: 0.95 0.63 0.04 0.01 0.05 0.47 0.47
-6.4: 1.05 0.71 0.04 0.01 0.05 0.56 0.49
-6.2: 1.14 0.79 0.04 0.01 0.05 0.56 0.58
-6.0: 0.87 0.60 0.03 0.00 0.03 0.47 0.40
-5.8: 0.81 0.56 0.04 0.00 0.02 0.44 0.37
-5.6: 0.87 0.61 0.04 0.00 0.02 0.45 0.42
-5.4: 0.89 0.64 0.04 0.00 0.02 0.41 0.48
-5.2: 0.89 0.65 0.03 0.00 0.03 0.41 0.48
-5.0: 0.86 0.64 0.02 0.00 0.03 0.43 0.43
-4.8: 1.02 0.78 0.02 0.00 0.03 0.54 0.49
-4.6: 1.21 0.94 0.02 0.01 0.03 0.59 0.61
-4.4: 1.15 0.91 0.02 0.00 0.03 0.60 0.55
-4.2: 1.34 1.09 0.02 0.00 0.02 0.72 0.62
-4.0: 1.42 1.17 0.01 0.00 0.02 0.69 0.73
-3.8: 1.21 1.02 0.01 0.00 0.01 0.56 0.66
-3.6: 0.76 0.65 0.00 0.00 0.00 0.26 0.50
-3.4: 0.15 0.13 0.00 0.00 0.00 0.02 0.13
-1.8: 0.01 0.00 0.01 0.00 0.00 0.01 0.00
-1.6: 0.15 0.01 0.10 0.00 0.02 0.15 0.00
-1.4: 0.44 0.05 0.28 0.00 0.07 0.43 0.01
-1.2: 0.63 0.08 0.33 0.00 0.16 0.54 0.09
-1.0: 0.74 0.10 0.25 0.01 0.32 0.51 0.24
-0.8: 1.17 0.14 0.22 0.05 0.69 0.66 0.51
-0.6: 0.86 0.10 0.10 0.05 0.56 0.52 0.34
-0.4: 1.03 0.11 0.05 0.17 0.73 0.51 0.52
-0.2: 1.06 0.13 0.03 0.18 0.75 0.57 0.49
0.0: 0.36 0.04 0.01 0.08 0.26 0.21 0.15
0.2: 0.01 0.00 0.00 0.00 0.01 0.01 0.01
1.6: 0.05 0.00 0.04 0.00 0.00 0.05 0.00
1.8: 0.06 0.00 0.04 0.00 0.01 0.06 0.00
2.0: 0.20 0.03 0.04 0.00 0.11 0.12 0.08
2.2: 0.33 0.05 0.10 0.01 0.15 0.21 0.12
2.4: 0.32 0.05 0.12 0.01 0.11 0.23 0.09
2.6: 0.32 0.06 0.10 0.01 0.14 0.16 0.16
2.8: 0.27 0.05 0.12 0.01 0.08 0.14 0.13
3.0: 0.24 0.03 0.16 0.01 0.03 0.17 0.08
3.2: 0.53 0.06 0.37 0.01 0.05 0.20 0.33
3.4: 0.71 0.08 0.50 0.01 0.06 0.23 0.48
3.6: 0.77 0.07 0.58 0.01 0.03 0.09 0.67
3.8: 0.49 0.05 0.39 0.01 0.01 0.07 0.43
4.0: 0.21 0.02 0.15 0.02 0.01 0.03 0.18
4.2: 0.28 0.03 0.18 0.04 0.01 0.01 0.27
4.4: 0.25 0.04 0.15 0.03 0.02 0.03 0.22
4.6: 0.19 0.03 0.11 0.04 0.01 0.03 0.17
4.8: 0.11 0.02 0.06 0.03 0.01 0.01 0.10
5.0: 0.09 0.02 0.05 0.02 0.01 0.02 0.08
5.2: 0.09 0.02 0.03 0.04 0.01 0.04 0.05
5.4: 0.07 0.01 0.01 0.05 0.01 0.04 0.04
5.6: 0.05 0.01 0.00 0.04 0.01 0.02 0.03
5.8: 0.07 0.01 0.00 0.06 0.01 0.04 0.03
6.0: 0.08 0.01 0.00 0.05 0.01 0.04 0.05
6.2: 0.09 0.01 0.00 0.05 0.01 0.05 0.04
6.4: 0.12 0.02 0.00 0.08 0.01 0.06 0.06
6.6: 0.12 0.02 0.00 0.06 0.01 0.06 0.06
6.8: 0.15 0.02 0.00 0.09 0.01 0.08 0.08
7.0: 0.15 0.02 0.00 0.11 0.01 0.07 0.08
7.2: 0.13 0.02 0.00 0.10 0.01 0.07 0.06
7.4: 0.14 0.02 0.00 0.14 0.01 0.07 0.06
7.6: 0.15 0.02 0.00 0.13 0.01 0.07 0.08
7.8: 0.10 0.01 0.00 0.04 0.00 0.05 0.05
8.0: 0.18 0.02 0.00 0.09 0.01 0.10 0.09
8.2: 0.15 0.02 0.00 0.05 0.00 0.07 0.08
8.4: 0.17 0.02 0.00 0.05 0.00 0.09 0.08
8.6: 0.17 0.02 0.00 0.05 0.00 0.09 0.08
8.8: 0.12 0.01 0.00 0.03 0.00 0.05 0.07
9.0: 0.12 0.01 0.00 0.03 0.00 0.06 0.06
9.2: 0.11 0.01 0.00 0.02 0.00 0.05 0.06
9.4: 0.10 0.01 0.00 0.01 0.00 0.06 0.03
9.6: 0.09 0.01 0.00 0.01 0.00 0.04 0.05
9.8: 0.15 0.02 0.00 0.02 0.00 0.09 0.06
10.0: 0.20 0.02 0.00 0.03 0.00 0.11 0.09
10.2: 0.21 0.02 0.00 0.03 0.00 0.11 0.10
10.4: 0.19 0.02 0.00 0.03 0.00 0.07 0.12
10.6: 0.12 0.02 0.00 0.01 0.00 0.06 0.06
10.8: 0.16 0.02 0.00 0.01 0.00 0.09 0.07
11.0: 0.22 0.03 0.00 0.02 0.00 0.13 0.09
11.2: 0.29 0.03 0.00 0.03 0.00 0.13 0.16
11.4: 0.26 0.03 0.00 0.02 0.00 0.14 0.12
11.6: 0.28 0.03 0.00 0.02 0.00 0.14 0.14
11.8: 0.30 0.04 0.00 0.03 0.00 0.15 0.14
12.0: 0.31 0.04 0.00 0.04 0.00 0.14 0.17
12.2: 0.25 0.03 0.00 0.03 0.00 0.14 0.11

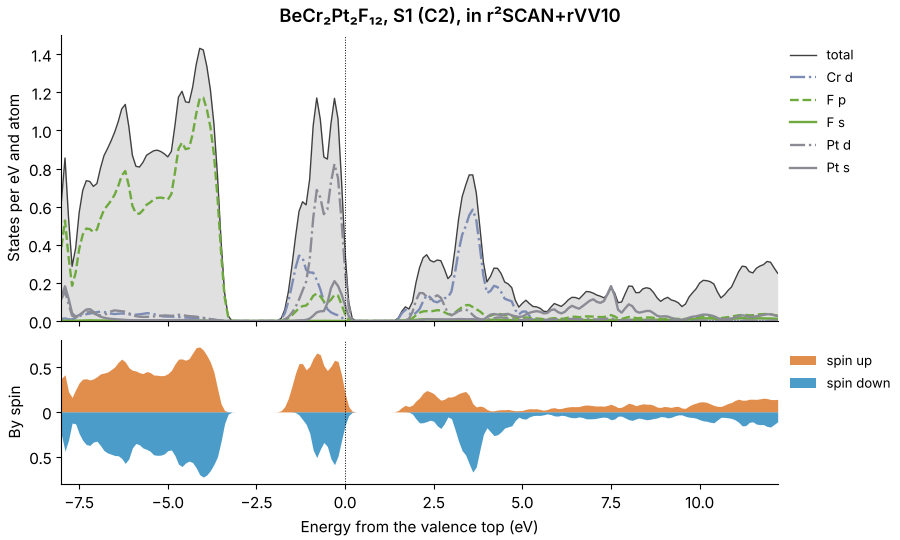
Density of states of S1, smeared by 0.1 eV. The gap on the k-mesh is 1.59 eV. The valence top has most weight on Pt d, and the conduction bottom on Cr d. No bands along a path were calculated for this cell of 34 atoms.

S10, an ordered state, has 34 atoms in the cell that was calculated.
Its relaxation, from the learned potential's structure, with the volume in Å³/atom, the pressure in GPa, the largest force in eV/Å and the energy in meV/atom above the last step's:
11.901 +1.23 0.409 +1.83
11.834 -0.02 0.043 +0.04
11.852 +0.01 0.031 0.00
Relaxed:
P1; a 4.482, b 4.806, c 18.727, α 91.4, β 92.2, γ 90.2
Be 0.899 0.905 0.938
Be 0.403 0.249 0.939
Cr 0.187 0.053 0.724
Cr 0.876 0.013 0.290
Cr 0.358 0.500 0.219
Cr 0.705 0.557 0.796
Pt 0.032 0.391 0.507
Pt 0.804 0.539 0.077
Pt 0.664 0.089 0.568
Pt 0.400 0.078 0.445
F 0.129 0.691 0.290
F 0.624 0.334 0.289
F 0.963 0.238 0.796
F 0.448 0.876 0.793
F 0.100 0.180 0.216
F 0.612 0.823 0.222
F 0.444 0.375 0.725
F 0.929 0.734 0.724
F 0.680 0.876 0.371
F 0.922 0.226 0.659
F 0.386 0.419 0.574
F 0.889 0.747 0.570
F 0.176 0.734 0.443
F 0.678 0.408 0.439
F 0.485 0.400 0.870
F 0.584 0.324 0.147
F 0.484 0.431 0.006
F 0.065 0.188 0.938
F 0.953 0.734 0.868
F 0.119 0.673 0.147
F 0.385 0.899 0.643
F 0.146 0.197 0.354
F 0.018 0.749 0.004
F 0.564 0.966 0.943
Be has 4 F at 1.54–1.55 Å; Cr has 6 F at 1.87–1.93 Å; Pt has 4 F at 1.93–2.17 Å; Pt–Pt contacts of 2.53–2.55 Å.
By those neighbours, the Be polyhedra share corners with one another and form chains; the Cr polyhedra share corners with one another and form sheets; the Pt polyhedra share corners with one another and form isolated groups and sheets. All the bonds between cations and anions together form a three-dimensional network.

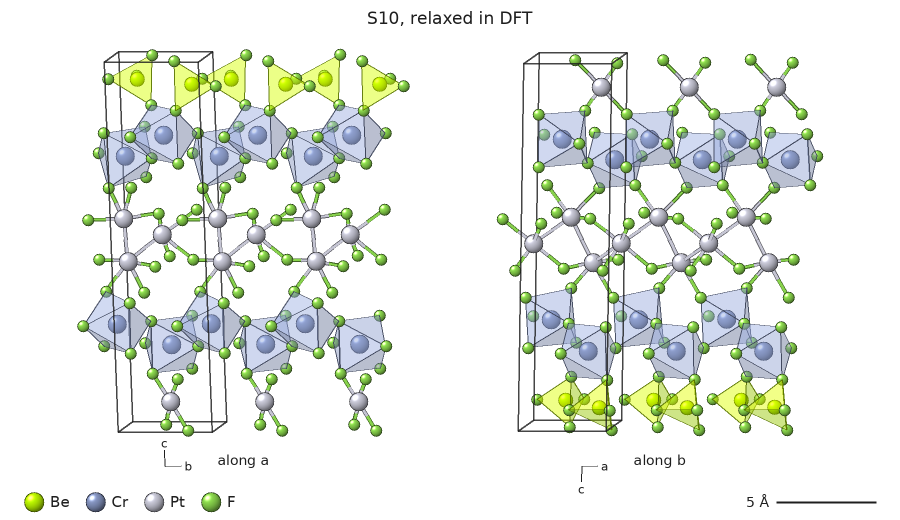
S10, relaxed in DFT, seen along a (left) and along b (right), with its conventional cell outlined. Polyhedra are drawn round Be and Cr.

Volume 11.85 Å³/atom. Energy 0.0 meV/atom above DFT's lowest, where the learned potential had +2.4 above its own lowest of these.
On the final k-mesh, 5×5×2, the largest force is 0.035 eV/Å.
The gap is 0.20 eV, and the smallest direct one 0.20 eV.
The valence top lies at k = (0.000, 0.400, 0.000) in the calculated cell's axes in the up spin, and is 62% Pt d, 25% Pt s and 10% F p. Its inverse masses along x, y and z are 0.20, -0.01 and 0.01 per electron mass.
The conduction bottom lies at k = (0.200, 0.400, 0.000) in the calculated cell's axes in the up spin, and is 76% Pt d, 15% F p and 5% Cr d. Its inverse masses along x, y and z are 0.31, 0.62 and 0.00 per electron mass.
The net moment's size is 12.00 μB for the 34 atoms, with Cr 2.68 to 2.70 in the atoms' spheres.
The relaxation and the bands in r²SCAN+rVV10 took 5307 s on 16 CPU cores (AMD EPYC).
The bands nearest the valence top, in eV from it, for the up spin:
Γ: -0.85 -0.80 -0.59 -0.55 -0.29 -0.19 -0.15 -0.01 0.41 0.82 1.44 1.62 2.14 2.29 2.52 2.90
X: -0.69 -0.65 -0.63 -0.58 -0.26 -0.18 -0.02 0.01 0.18 1.10 1.13 2.18 2.29 2.34 2.50 2.68
Y: -0.68 -0.67 -0.65 -0.62 -0.33 -0.17 -0.14 -0.10 0.17 1.10 1.22 2.30 2.38 2.43 2.47 2.86
Z: -0.85 -0.80 -0.59 -0.55 -0.29 -0.19 -0.15 -0.01 0.41 0.82 1.44 1.62 2.14 2.29 2.52 2.90
R_2: -0.87 -0.80 -0.78 -0.75 -0.38 -0.15 -0.14 0.01 0.31 0.78 0.88 2.58 2.73 2.80 2.87 2.88
T_2: -0.69 -0.67 -0.65 -0.63 -0.33 -0.17 -0.14 -0.10 0.17 1.10 1.22 2.30 2.38 2.43 2.47 2.86
U_2: -0.69 -0.64 -0.62 -0.58 -0.26 -0.18 -0.02 0.01 0.18 1.10 1.13 2.17 2.30 2.33 2.50 2.68
V_2: -0.87 -0.80 -0.78 -0.75 -0.38 -0.15 -0.14 0.01 0.31 0.78 0.88 2.58 2.73 2.80 2.87 2.88
0.2 of the way from Γ to X: -0.84 -0.78 -0.59 -0.55 -0.29 -0.19 -0.14 -0.01 0.40 0.85 1.39 1.68 2.15 2.26 2.55 2.87
0.4 of the way from Γ to X: -0.78 -0.72 -0.60 -0.55 -0.28 -0.18 -0.11 -0.01 0.36 0.93 1.27 1.85 2.16 2.22 2.58 2.77
0.6 of the way from Γ to X: -0.73 -0.67 -0.61 -0.57 -0.27 -0.18 -0.06 -0.01 0.28 1.03 1.17 2.08 2.19 2.23 2.58 2.63
0.8 of the way from Γ to X: -0.69 -0.65 -0.62 -0.58 -0.26 -0.18 -0.03 0.00 0.21 1.10 1.12 2.17 2.22 2.38 2.52 2.60
0.2 of the way from Y to Γ: -0.68 -0.66 -0.64 -0.62 -0.32 -0.18 -0.14 -0.10 0.23 1.01 1.27 2.23 2.32 2.47 2.58 2.73
0.4 of the way from Y to Γ: -0.70 -0.66 -0.64 -0.58 -0.30 -0.20 -0.14 -0.08 0.38 0.82 1.36 2.18 2.23 2.26 2.63 2.71
0.6 of the way from Y to Γ: -0.75 -0.70 -0.62 -0.55 -0.29 -0.20 -0.14 -0.06 0.56 0.63 1.42 1.92 2.15 2.20 2.69 2.79
0.8 of the way from Y to Γ: -0.81 -0.77 -0.60 -0.55 -0.29 -0.19 -0.15 -0.03 0.46 0.75 1.44 1.70 2.14 2.24 2.59 2.89
0.2 of the way from Γ to Z: -0.85 -0.80 -0.59 -0.55 -0.29 -0.19 -0.15 -0.01 0.41 0.82 1.44 1.62 2.14 2.29 2.52 2.90
0.4 of the way from Γ to Z: -0.85 -0.80 -0.59 -0.55 -0.29 -0.19 -0.15 -0.01 0.41 0.82 1.44 1.62 2.14 2.29 2.52 2.90
0.6 of the way from Γ to Z: -0.85 -0.80 -0.59 -0.55 -0.29 -0.19 -0.15 -0.01 0.41 0.82 1.44 1.62 2.14 2.29 2.52 2.90
0.8 of the way from Γ to Z: -0.85 -0.80 -0.59 -0.55 -0.29 -0.19 -0.15 -0.01 0.41 0.82 1.44 1.62 2.14 2.29 2.52 2.90
0.2 of the way from R_2 to Γ: -0.84 -0.77 -0.75 -0.71 -0.35 -0.17 -0.12 -0.01 0.33 0.71 1.01 2.50 2.53 2.74 2.84 2.92
0.4 of the way from R_2 to Γ: -0.76 -0.70 -0.68 -0.63 -0.30 -0.18 -0.10 -0.05 0.41 0.67 1.16 2.26 2.39 2.68 2.69 2.78
0.6 of the way from R_2 to Γ: -0.74 -0.65 -0.64 -0.59 -0.27 -0.19 -0.10 -0.06 0.47 0.70 1.29 2.11 2.19 2.31 2.59 2.82
0.8 of the way from R_2 to Γ: -0.80 -0.73 -0.60 -0.56 -0.28 -0.19 -0.14 -0.03 0.44 0.78 1.39 1.76 2.14 2.29 2.54 2.87
0.2 of the way from Γ to T_2: -0.81 -0.77 -0.60 -0.55 -0.29 -0.19 -0.15 -0.03 0.46 0.75 1.44 1.70 2.14 2.24 2.59 2.89
0.4 of the way from Γ to T_2: -0.75 -0.70 -0.62 -0.55 -0.29 -0.20 -0.14 -0.06 0.56 0.63 1.42 1.92 2.15 2.20 2.69 2.79
0.6 of the way from Γ to T_2: -0.70 -0.66 -0.64 -0.58 -0.30 -0.20 -0.14 -0.08 0.38 0.82 1.36 2.18 2.22 2.26 2.63 2.71
0.8 of the way from Γ to T_2: -0.68 -0.66 -0.64 -0.62 -0.32 -0.18 -0.14 -0.10 0.23 1.01 1.27 2.24 2.31 2.48 2.58 2.73
0.2 of the way from U_2 to Γ: -0.70 -0.64 -0.62 -0.58 -0.26 -0.18 -0.03 0.00 0.21 1.10 1.12 2.16 2.24 2.37 2.53 2.60
0.4 of the way from U_2 to Γ: -0.73 -0.67 -0.61 -0.57 -0.27 -0.18 -0.06 -0.01 0.28 1.03 1.17 2.08 2.20 2.23 2.58 2.64
0.6 of the way from U_2 to Γ: -0.78 -0.72 -0.60 -0.55 -0.28 -0.18 -0.11 -0.01 0.36 0.93 1.27 1.85 2.16 2.22 2.58 2.77
0.8 of the way from U_2 to Γ: -0.84 -0.77 -0.59 -0.55 -0.29 -0.19 -0.14 -0.01 0.40 0.85 1.39 1.68 2.15 2.26 2.55 2.87
0.2 of the way from Γ to V_2: -0.79 -0.75 -0.60 -0.54 -0.29 -0.19 -0.13 -0.03 0.44 0.78 1.39 1.76 2.15 2.19 2.67 2.90
0.4 of the way from Γ to V_2: -0.72 -0.69 -0.64 -0.57 -0.29 -0.20 -0.09 -0.05 0.47 0.70 1.29 2.11 2.17 2.21 2.85 2.90
0.6 of the way from Γ to V_2: -0.74 -0.72 -0.69 -0.63 -0.31 -0.19 -0.09 -0.04 0.41 0.67 1.16 2.27 2.33 2.68 2.83 2.88
0.8 of the way from Γ to V_2: -0.81 -0.80 -0.78 -0.72 -0.35 -0.17 -0.12 -0.01 0.33 0.70 1.01 2.54 2.55 2.69 2.83 2.88
The bands nearest the valence top, in eV from it, for the down spin:
Γ: -2.05 -1.66 -1.58 -1.34 -0.43 -0.20 -0.17 -0.07 0.42 0.84 1.45 1.62 2.71 3.14 3.16 3.25
X: -1.77 -1.64 -1.36 -1.15 -0.38 -0.18 -0.12 0.00 0.20 1.12 1.14 2.61 2.68 3.18 3.21 3.28
Y: -1.92 -1.63 -1.41 -1.40 -0.40 -0.21 -0.14 -0.12 0.18 1.15 1.22 2.71 2.99 3.20 3.23 3.31
Z: -2.05 -1.66 -1.58 -1.34 -0.43 -0.20 -0.17 -0.07 0.42 0.84 1.45 1.62 2.71 3.14 3.16 3.25
R_2: -2.14 -1.60 -1.42 -1.05 -0.41 -0.20 -0.14 0.01 0.32 0.79 0.90 2.72 3.32 3.33 3.38 3.39
T_2: -1.92 -1.63 -1.41 -1.40 -0.40 -0.21 -0.14 -0.12 0.18 1.15 1.22 2.71 2.99 3.20 3.23 3.31
U_2: -1.77 -1.64 -1.36 -1.15 -0.38 -0.18 -0.12 0.00 0.20 1.12 1.14 2.61 2.68 3.18 3.21 3.28
V_2: -2.14 -1.60 -1.42 -1.05 -0.41 -0.20 -0.14 0.01 0.32 0.79 0.90 2.72 3.32 3.33 3.38 3.39
0.2 of the way from Γ to X: -2.06 -1.61 -1.57 -1.33 -0.42 -0.20 -0.17 -0.07 0.41 0.88 1.40 1.69 2.70 3.13 3.17 3.25
0.4 of the way from Γ to X: -2.06 -1.56 -1.49 -1.31 -0.41 -0.19 -0.15 -0.06 0.37 0.96 1.29 1.87 2.69 3.12 3.22 3.25
0.6 of the way from Γ to X: -1.97 -1.56 -1.40 -1.25 -0.40 -0.18 -0.13 -0.04 0.30 1.05 1.19 2.15 2.68 3.12 3.25 3.27
0.8 of the way from Γ to X: -1.85 -1.59 -1.37 -1.18 -0.39 -0.18 -0.12 -0.01 0.23 1.12 1.14 2.46 2.68 3.14 3.26 3.26
0.2 of the way from Y to Γ: -1.92 -1.66 -1.44 -1.36 -0.39 -0.21 -0.14 -0.13 0.24 1.01 1.32 2.68 2.72 3.19 3.27 3.34
0.4 of the way from Y to Γ: -1.91 -1.72 -1.47 -1.33 -0.38 -0.20 -0.16 -0.13 0.40 0.81 1.41 2.27 2.71 3.18 3.29 3.34
0.6 of the way from Y to Γ: -1.92 -1.75 -1.51 -1.32 -0.39 -0.19 -0.18 -0.11 0.59 0.63 1.46 1.92 2.70 3.18 3.23 3.31
0.8 of the way from Y to Γ: -2.00 -1.69 -1.56 -1.33 -0.42 -0.20 -0.18 -0.09 0.47 0.77 1.45 1.71 2.70 3.15 3.18 3.27
0.2 of the way from Γ to Z: -2.05 -1.66 -1.58 -1.34 -0.43 -0.20 -0.17 -0.07 0.42 0.84 1.45 1.62 2.71 3.14 3.16 3.25
0.4 of the way from Γ to Z: -2.05 -1.66 -1.58 -1.34 -0.43 -0.20 -0.17 -0.07 0.42 0.84 1.45 1.62 2.71 3.14 3.16 3.25
0.6 of the way from Γ to Z: -2.05 -1.66 -1.58 -1.34 -0.43 -0.20 -0.17 -0.07 0.42 0.84 1.45 1.62 2.71 3.14 3.16 3.25
0.8 of the way from Γ to Z: -2.05 -1.66 -1.58 -1.34 -0.43 -0.20 -0.17 -0.07 0.42 0.84 1.45 1.62 2.71 3.14 3.16 3.25
0.2 of the way from R_2 to Γ: -2.09 -1.60 -1.41 -1.09 -0.40 -0.20 -0.14 -0.01 0.34 0.72 1.03 2.72 3.19 3.25 3.33 3.36
0.4 of the way from R_2 to Γ: -2.03 -1.61 -1.37 -1.19 -0.38 -0.19 -0.14 -0.07 0.41 0.69 1.20 2.69 2.72 3.23 3.26 3.33
0.6 of the way from R_2 to Γ: -2.00 -1.63 -1.39 -1.30 -0.38 -0.18 -0.15 -0.10 0.48 0.72 1.32 2.16 2.71 3.18 3.26 3.29
0.8 of the way from R_2 to Γ: -2.02 -1.65 -1.54 -1.32 -0.41 -0.19 -0.17 -0.08 0.46 0.81 1.41 1.77 2.71 3.15 3.19 3.25
0.2 of the way from Γ to T_2: -2.00 -1.69 -1.56 -1.33 -0.42 -0.20 -0.18 -0.09 0.47 0.77 1.45 1.71 2.70 3.15 3.18 3.27
0.4 of the way from Γ to T_2: -1.92 -1.75 -1.51 -1.32 -0.39 -0.19 -0.18 -0.11 0.59 0.63 1.46 1.92 2.70 3.18 3.23 3.31
0.6 of the way from Γ to T_2: -1.91 -1.72 -1.47 -1.33 -0.38 -0.19 -0.16 -0.13 0.40 0.81 1.41 2.27 2.71 3.18 3.29 3.34
0.8 of the way from Γ to T_2: -1.92 -1.66 -1.44 -1.36 -0.39 -0.21 -0.14 -0.13 0.24 1.01 1.32 2.68 2.72 3.19 3.27 3.34
0.2 of the way from U_2 to Γ: -1.85 -1.59 -1.37 -1.18 -0.39 -0.18 -0.12 -0.01 0.23 1.12 1.14 2.46 2.68 3.14 3.26 3.26
0.4 of the way from U_2 to Γ: -1.97 -1.56 -1.40 -1.25 -0.40 -0.18 -0.13 -0.04 0.30 1.05 1.19 2.15 2.68 3.12 3.25 3.27
0.6 of the way from U_2 to Γ: -2.06 -1.56 -1.49 -1.31 -0.41 -0.19 -0.15 -0.06 0.37 0.96 1.29 1.87 2.69 3.12 3.22 3.25
0.8 of the way from U_2 to Γ: -2.06 -1.61 -1.57 -1.33 -0.42 -0.20 -0.17 -0.07 0.41 0.88 1.40 1.69 2.70 3.13 3.17 3.25
0.2 of the way from Γ to V_2: -2.02 -1.65 -1.53 -1.32 -0.41 -0.19 -0.17 -0.08 0.46 0.81 1.41 1.77 2.69 3.15 3.20 3.28
0.4 of the way from Γ to V_2: -2.00 -1.63 -1.39 -1.30 -0.39 -0.18 -0.14 -0.10 0.48 0.72 1.32 2.15 2.68 3.17 3.27 3.33
0.6 of the way from Γ to V_2: -2.02 -1.61 -1.37 -1.19 -0.39 -0.19 -0.14 -0.06 0.41 0.69 1.20 2.69 2.69 3.23 3.25 3.34
0.8 of the way from Γ to V_2: -2.09 -1.60 -1.41 -1.09 -0.41 -0.20 -0.14 -0.01 0.34 0.72 1.03 2.71 3.18 3.28 3.32 3.35
The density of states per eV and atom, smeared by 0.1 eV, against the energy in eV from the valence top. An orbital's share counts only what lies in the atoms' spheres. Energies with no states are left out. Columns: total, F p, Cr d, Pt s, Pt d, up, down.
-8.0: 0.21 0.13 0.00 0.03 0.02 0.11 0.10
-7.8: 0.23 0.14 0.00 0.02 0.02 0.12 0.11
-7.6: 0.51 0.30 0.01 0.06 0.08 0.27 0.24
-7.4: 0.67 0.40 0.01 0.08 0.10 0.38 0.29
-7.2: 0.83 0.51 0.02 0.07 0.09 0.44 0.39
-7.0: 0.83 0.53 0.03 0.04 0.07 0.44 0.38
-6.8: 0.93 0.60 0.05 0.03 0.06 0.50 0.43
-6.6: 0.94 0.61 0.06 0.02 0.05 0.51 0.43
-6.4: 0.92 0.60 0.06 0.02 0.05 0.46 0.45
-6.2: 0.92 0.61 0.04 0.02 0.05 0.45 0.47
-6.0: 0.92 0.62 0.04 0.02 0.06 0.44 0.48
-5.8: 0.88 0.59 0.03 0.02 0.06 0.45 0.43
-5.6: 0.82 0.56 0.03 0.01 0.05 0.40 0.42
-5.4: 0.84 0.58 0.03 0.01 0.05 0.40 0.43
-5.2: 0.84 0.59 0.02 0.01 0.05 0.43 0.42
-5.0: 0.92 0.65 0.03 0.01 0.06 0.48 0.45
-4.8: 0.97 0.70 0.03 0.01 0.06 0.52 0.45
-4.6: 1.08 0.79 0.03 0.02 0.06 0.57 0.51
-4.4: 1.11 0.82 0.02 0.02 0.07 0.52 0.59
-4.2: 1.07 0.80 0.02 0.02 0.07 0.51 0.57
-4.0: 1.22 0.93 0.02 0.02 0.08 0.66 0.56
-3.8: 1.38 1.07 0.02 0.02 0.08 0.71 0.66
-3.6: 1.22 0.93 0.01 0.02 0.10 0.52 0.70
-3.4: 0.80 0.54 0.01 0.03 0.13 0.30 0.50
-3.2: 0.38 0.20 0.00 0.03 0.12 0.17 0.21
-3.0: 0.21 0.09 0.00 0.01 0.09 0.09 0.12
-2.8: 0.13 0.05 0.00 0.01 0.07 0.07 0.07
-2.6: 0.34 0.09 0.00 0.02 0.21 0.19 0.15
-2.4: 0.41 0.11 0.01 0.04 0.24 0.20 0.21
-2.2: 0.21 0.05 0.00 0.02 0.13 0.10 0.12
-2.0: 0.20 0.05 0.00 0.01 0.13 0.10 0.10
-1.8: 0.15 0.02 0.01 0.00 0.11 0.10 0.06
-1.6: 0.33 0.04 0.05 0.01 0.21 0.20 0.13
-1.4: 0.47 0.06 0.16 0.01 0.21 0.31 0.16
-1.2: 0.50 0.07 0.25 0.01 0.14 0.41 0.09
-1.0: 0.41 0.07 0.26 0.00 0.05 0.39 0.02
-0.8: 0.47 0.09 0.33 0.00 0.02 0.47 0.00
-0.6: 0.34 0.06 0.23 0.00 0.03 0.32 0.02
-0.4: 0.25 0.04 0.03 0.01 0.16 0.12 0.14
-0.2: 0.58 0.07 0.02 0.05 0.43 0.29 0.29
0.0: 0.35 0.03 0.01 0.07 0.25 0.20 0.15
0.2: 0.12 0.02 0.00 0.01 0.09 0.06 0.05
0.4: 0.14 0.02 0.00 0.01 0.11 0.07 0.07
0.6: 0.11 0.02 0.00 0.01 0.08 0.06 0.05
0.8: 0.13 0.03 0.00 0.01 0.09 0.07 0.07
1.0: 0.14 0.03 0.00 0.01 0.09 0.07 0.07
1.2: 0.16 0.03 0.01 0.02 0.10 0.08 0.08
1.4: 0.08 0.02 0.00 0.01 0.05 0.04 0.04
1.6: 0.02 0.00 0.00 0.01 0.01 0.01 0.01
1.8: 0.03 0.01 0.00 0.02 0.01 0.01 0.01
2.0: 0.06 0.01 0.02 0.02 0.01 0.04 0.02
2.2: 0.18 0.02 0.11 0.03 0.02 0.16 0.02
2.4: 0.16 0.02 0.10 0.01 0.02 0.14 0.01
2.6: 0.29 0.05 0.12 0.04 0.08 0.19 0.10
2.8: 0.26 0.05 0.11 0.04 0.07 0.17 0.09
3.0: 0.23 0.04 0.13 0.02 0.03 0.19 0.05
3.2: 0.48 0.04 0.36 0.02 0.02 0.15 0.33
3.4: 0.68 0.06 0.52 0.02 0.02 0.17 0.51
3.6: 0.67 0.07 0.52 0.01 0.01 0.17 0.50
3.8: 0.52 0.05 0.41 0.01 0.01 0.07 0.45
4.0: 0.29 0.03 0.22 0.02 0.01 0.01 0.28
4.2: 0.21 0.03 0.14 0.04 0.01 0.02 0.19
4.4: 0.20 0.03 0.14 0.03 0.01 0.01 0.19
4.6: 0.20 0.03 0.14 0.03 0.01 0.01 0.19
4.8: 0.20 0.03 0.14 0.02 0.00 0.00 0.19
5.0: 0.15 0.03 0.10 0.02 0.00 0.01 0.14
5.2: 0.05 0.01 0.01 0.03 0.00 0.02 0.03
5.4: 0.09 0.01 0.01 0.09 0.01 0.06 0.04
5.6: 0.10 0.02 0.01 0.09 0.01 0.04 0.06
5.8: 0.03 0.00 0.00 0.02 0.00 0.01 0.02
6.0: 0.03 0.00 0.00 0.02 0.00 0.02 0.01
6.2: 0.11 0.02 0.00 0.10 0.01 0.07 0.04
6.4: 0.14 0.02 0.00 0.13 0.01 0.06 0.08
6.6: 0.04 0.01 0.00 0.04 0.00 0.02 0.02
6.8: 0.07 0.01 0.00 0.06 0.00 0.04 0.03
7.0: 0.09 0.01 0.00 0.06 0.00 0.05 0.04
7.2: 0.08 0.01 0.00 0.04 0.00 0.04 0.04
7.4: 0.05 0.01 0.00 0.02 0.00 0.03 0.02
7.6: 0.11 0.01 0.00 0.03 0.00 0.06 0.05
7.8: 0.12 0.01 0.00 0.03 0.00 0.06 0.07
8.0: 0.11 0.01 0.00 0.06 0.00 0.06 0.05
8.2: 0.16 0.02 0.00 0.08 0.01 0.08 0.09
8.4: 0.09 0.01 0.00 0.03 0.00 0.04 0.05
8.6: 0.10 0.01 0.00 0.02 0.00 0.06 0.04
8.8: 0.12 0.01 0.00 0.04 0.00 0.07 0.06
9.0: 0.10 0.01 0.00 0.02 0.00 0.05 0.05
9.2: 0.11 0.01 0.00 0.02 0.00 0.05 0.06
9.4: 0.16 0.02 0.00 0.05 0.00 0.09 0.07
9.6: 0.18 0.02 0.00 0.05 0.01 0.09 0.09
9.8: 0.19 0.02 0.00 0.06 0.00 0.10 0.09
10.0: 0.16 0.02 0.00 0.05 0.00 0.08 0.08
10.2: 0.17 0.02 0.00 0.04 0.00 0.09 0.08
10.4: 0.17 0.02 0.00 0.02 0.00 0.08 0.09
10.6: 0.17 0.02 0.00 0.03 0.00 0.09 0.08
10.8: 0.21 0.03 0.00 0.04 0.00 0.11 0.10
11.0: 0.22 0.03 0.00 0.04 0.00 0.11 0.11
11.2: 0.23 0.03 0.00 0.05 0.00 0.11 0.12
11.4: 0.23 0.03 0.00 0.04 0.00 0.12 0.10
11.6: 0.26 0.03 0.00 0.04 0.00 0.13 0.13
11.8: 0.28 0.03 0.00 0.05 0.00 0.14 0.15
12.0: 0.28 0.03 0.00 0.05 0.00 0.15 0.13
12.2: 0.28 0.03 0.00 0.04 0.00 0.15 0.13
12.4: 0.34 0.04 0.00 0.05 0.00 0.19 0.15
12.6: 0.33 0.04 0.00 0.04 0.00 0.16 0.17
12.8: 0.30 0.04 0.00 0.03 0.00 0.15 0.15
13.0: 0.32 0.04 0.00 0.03 0.01 0.17 0.15
13.2: 0.37 0.04 0.00 0.04 0.01 0.20 0.17
13.4: 0.35 0.04 0.00 0.04 0.01 0.18 0.17
13.6: 0.33 0.04 0.00 0.03 0.01 0.16 0.17
13.8: 0.31 0.04 0.00 0.03 0.00 0.16 0.15
14.0: 0.31 0.04 0.00 0.03 0.00 0.15 0.16

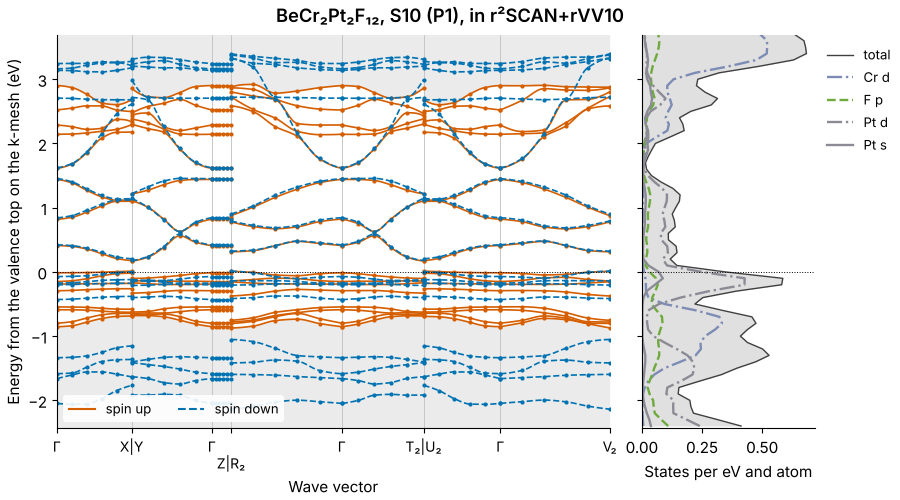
Bands and density of states of S10, in its cell of 34 atoms. The gap is 0.20 eV on the k-mesh, which misses an edge, and 0.16 eV along this path. On the mesh the valence top has most weight on Pt d, and the conduction bottom on Pt d. Dots are calculated levels and lines join them in order of energy; only 16 bands round the valence top were kept for each spin, and any others lie in the grey areas.

S196, an ordered state, has 17 atoms in the cell that was calculated.
Relaxed:
C2; a 6.192, b 12.702, c 6.519, α 90.0, β 107.4, γ 90.0
Be 2a 0.000 0.338 0.000
Cr 2a 0.500 0.419 0.000
Cr 2b 0.000 0.033 0.500
Pt 4c 0.749 0.284 0.502
F 4c 0.041 0.025 0.218
F 4c 0.234 0.135 0.587
F 4c 0.738 0.432 0.591
F 4c 0.815 0.413 0.031
F 4c 0.075 0.258 0.193
F 4c 0.551 0.306 0.202
Be has 4 F at 1.55–1.57 Å; Cr has 6 F at 1.90–1.93 Å; Pt has 4 F at 1.98–1.99 Å.
By those neighbours, no two Be share an anion; the Cr polyhedra share corners with one another and form chains; no two Pt share an anion. All the bonds between cations and anions together form a three-dimensional network.
Volume 14.39 Å³/atom. Energy +44.6 meV/atom above DFT's lowest, where the learned potential had +19.7 above its own lowest of these.
On the final k-mesh, 5×4×4, the largest force is 0.016 eV/Å.
The gap is 0.50 eV, and direct to within 0.005 eV.
The valence top lies at Γ in the down spin, and is 78% Pt d, 16% Pt s and 5% F p. Its inverse masses along x, y and z are 3.71, 0.01 and 0.13 per electron mass.
The conduction bottom lies at Γ in the down spin, and is 61% Pt d, 22% Cr d, 11% F p and 3% F s. Its inverse masses along x, y and z are 0.25, 1.44 and 0.78 per electron mass.
The net moment's size is 6.00 μB for the 17 atoms, with Cr 2.69 in the atoms' spheres.
The relaxation and the bands in r²SCAN+rVV10 took 2527 s on 16 CPU cores (AMD EPYC).

S2, an ordered state, has 51 atoms in the cell that was calculated.
Its relaxation, from the learned potential's structure, with the volume in Å³/atom, the pressure in GPa, the largest force in eV/Å and the energy in meV/atom above the last step's:
12.372 +0.74 0.211 +1.40
12.126 +1.65 0.188 +0.91
12.236 -0.27 0.019 -0.03
12.189 +0.24 0.011 0.00
Relaxed:
C2; a 26.427, b 3.820, c 12.826, α 90.0, β 106.2, γ 90.0
Be 2b 0.000 0.954 0.500
Be 4c 0.167 0.952 0.500
Cr 4c 0.227 0.703 0.326
Cr 4c 0.107 0.718 0.675
Cr 4c 0.060 0.187 0.325
Pt 4c 0.221 0.983 0.890
Pt 4c 0.112 0.971 0.110
Pt 4c 0.054 0.472 0.889
F 4c 0.174 0.685 0.191
F 4c 0.160 0.693 0.810
F 4c 0.218 0.762 0.028
F 4c 0.116 0.748 0.972
F 4c 0.279 0.713 0.249
F 4c 0.226 0.202 0.323
F 4c 0.055 0.713 0.752
F 4c 0.107 0.217 0.677
F 4c 0.176 0.721 0.406
F 4c 0.283 0.683 0.457
F 4c 0.158 0.728 0.595
F 4c 0.009 0.181 0.406
F 4c 0.007 0.180 0.190
F 4c 0.051 0.245 0.026
F 4c 0.112 0.204 0.248
F 4c 0.059 0.687 0.323
F 4c 0.450 0.227 0.456
F 4c 0.116 0.178 0.456
Be has 4 F at 1.56 Å; Cr has 6 F at 1.90–1.91 Å; Pt has 4 F at 1.98–1.99 Å.
By those neighbours, no two Be share an anion; the Cr polyhedra share corners with one another and form chains; the Pt polyhedra share corners with one another and form chains. All the bonds between cations and anions together form a three-dimensional network.

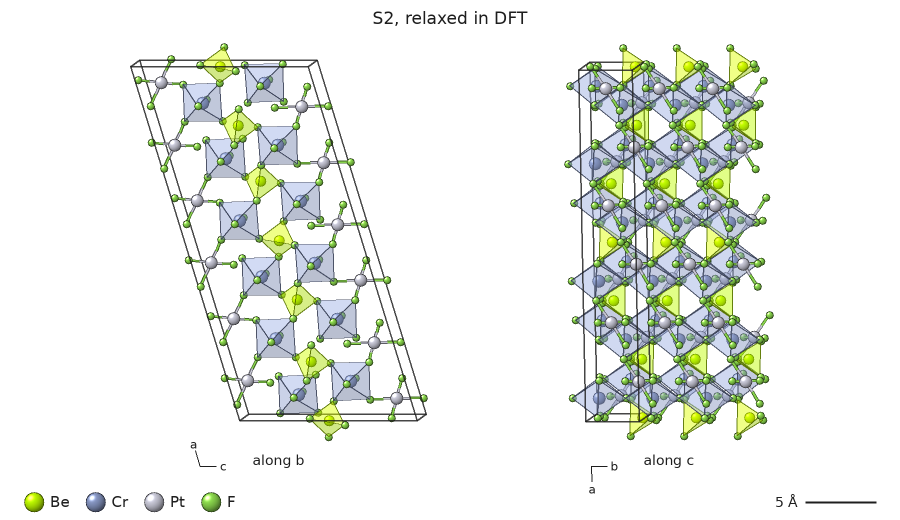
S2, relaxed in DFT, seen along b (left) and along c (right), with its conventional cell outlined. Polyhedra are drawn round Be and Cr.

Volume 12.19 Å³/atom. Energy +23.1 meV/atom above DFT's lowest, where the learned potential had +0.2 above its own lowest of these.
On the final k-mesh, 6×2×2, the largest force is 0.010 eV/Å.
The gap is 1.59 eV, and the smallest direct one 1.78 eV.
The valence top lies at k = (0.500, 0.000, 0.000) in the calculated cell's axes in the up spin, and is 65% Pt d, 27% Pt s and 6% F p. Its inverse masses along x, y and z are 0.13, 0.21 and 0.00 per electron mass.
The conduction bottom lies at k = (0.000, 0.000, 0.500) in the calculated cell's axes in the up spin, and is 78% Cr d, 12% Pt d, 5% F p and 3% F s. Its inverse masses along x, y and z are 0.19, 2.07 and 0.26 per electron mass.
The net moment's size is 18.00 μB for the 51 atoms, with Cr 2.69 in the atoms' spheres.
The relaxation and the bands in r²SCAN+rVV10 took 9490 s on 16 CPU cores (AMD EPYC).
The density of states per eV and atom, smeared by 0.1 eV, against the energy in eV from the valence top. An orbital's share counts only what lies in the atoms' spheres. Energies with no states are left out. Columns: total, F p, Cr d, Pt s, Pt d, up, down.
-8.0: 0.70 0.43 0.01 0.15 0.13 0.41 0.30
-7.8: 0.47 0.30 0.01 0.10 0.08 0.20 0.28
-7.6: 0.41 0.27 0.02 0.02 0.02 0.27 0.15
-7.4: 0.69 0.46 0.03 0.05 0.04 0.36 0.33
-7.2: 0.74 0.49 0.04 0.06 0.05 0.37 0.37
-7.0: 0.73 0.48 0.05 0.03 0.03 0.39 0.33
-6.8: 0.87 0.59 0.05 0.02 0.03 0.44 0.43
-6.6: 0.96 0.64 0.04 0.01 0.05 0.48 0.48
-6.4: 1.04 0.71 0.04 0.01 0.05 0.56 0.48
-6.2: 1.14 0.79 0.04 0.01 0.05 0.56 0.58
-6.0: 0.85 0.59 0.03 0.00 0.03 0.46 0.39
-5.8: 0.82 0.57 0.04 0.00 0.02 0.44 0.38
-5.6: 0.86 0.61 0.04 0.00 0.02 0.44 0.42
-5.4: 0.89 0.63 0.04 0.00 0.02 0.41 0.48
-5.2: 0.88 0.64 0.03 0.00 0.03 0.39 0.49
-5.0: 0.86 0.63 0.02 0.00 0.03 0.44 0.42
-4.8: 1.04 0.79 0.02 0.00 0.03 0.53 0.50
-4.6: 1.19 0.93 0.02 0.00 0.03 0.59 0.60
-4.4: 1.15 0.91 0.02 0.00 0.03 0.60 0.55
-4.2: 1.37 1.11 0.02 0.00 0.02 0.74 0.63
-4.0: 1.42 1.17 0.01 0.00 0.02 0.68 0.74
-3.8: 1.18 0.99 0.01 0.00 0.01 0.54 0.64
-3.6: 0.72 0.61 0.00 0.00 0.00 0.24 0.49
-3.4: 0.13 0.11 0.00 0.00 0.00 0.01 0.12
-1.8: 0.01 0.00 0.01 0.00 0.00 0.01 0.00
-1.6: 0.16 0.02 0.11 0.00 0.02 0.16 0.00
-1.4: 0.45 0.05 0.28 0.00 0.08 0.45 0.01
-1.2: 0.62 0.08 0.33 0.00 0.16 0.53 0.09
-1.0: 0.76 0.10 0.25 0.01 0.34 0.51 0.25
-0.8: 1.17 0.14 0.21 0.05 0.69 0.66 0.51
-0.6: 0.85 0.10 0.10 0.05 0.56 0.51 0.34
-0.4: 1.04 0.11 0.05 0.18 0.73 0.51 0.53
-0.2: 1.04 0.13 0.03 0.18 0.74 0.56 0.48
0.0: 0.33 0.03 0.01 0.08 0.24 0.19 0.14
0.2: 0.01 0.00 0.00 0.00 0.01 0.01 0.00
1.6: 0.05 0.00 0.04 0.00 0.00 0.05 0.00
1.8: 0.06 0.00 0.04 0.00 0.01 0.06 0.00
2.0: 0.20 0.03 0.04 0.00 0.11 0.12 0.08
2.2: 0.33 0.05 0.10 0.01 0.15 0.21 0.12
2.4: 0.32 0.05 0.12 0.01 0.11 0.23 0.09
2.6: 0.33 0.06 0.10 0.01 0.14 0.17 0.16
2.8: 0.27 0.05 0.12 0.01 0.08 0.14 0.13
3.0: 0.25 0.04 0.16 0.01 0.03 0.17 0.08
3.2: 0.54 0.06 0.37 0.01 0.05 0.21 0.33
3.4: 0.71 0.08 0.50 0.01 0.06 0.23 0.48
3.6: 0.76 0.07 0.58 0.01 0.03 0.09 0.67
3.8: 0.49 0.05 0.38 0.01 0.01 0.07 0.42
4.0: 0.20 0.02 0.14 0.02 0.01 0.03 0.18
4.2: 0.28 0.04 0.19 0.04 0.02 0.01 0.27
4.4: 0.25 0.04 0.15 0.03 0.02 0.03 0.22
4.6: 0.19 0.03 0.11 0.04 0.01 0.02 0.17
4.8: 0.11 0.02 0.06 0.03 0.01 0.02 0.09
5.0: 0.10 0.02 0.05 0.03 0.01 0.02 0.08
5.2: 0.08 0.01 0.03 0.04 0.01 0.03 0.05
5.4: 0.07 0.01 0.01 0.05 0.01 0.03 0.04
5.6: 0.07 0.01 0.00 0.05 0.01 0.04 0.03
5.8: 0.06 0.01 0.00 0.04 0.01 0.02 0.04
6.0: 0.07 0.01 0.00 0.04 0.01 0.04 0.03
6.2: 0.11 0.02 0.00 0.07 0.01 0.06 0.05
6.4: 0.12 0.02 0.00 0.07 0.01 0.06 0.06
6.6: 0.12 0.02 0.00 0.07 0.01 0.06 0.06
6.8: 0.14 0.02 0.00 0.10 0.01 0.07 0.07
7.0: 0.15 0.02 0.00 0.10 0.01 0.07 0.08
7.2: 0.12 0.02 0.00 0.10 0.01 0.06 0.06
7.4: 0.14 0.02 0.00 0.14 0.01 0.08 0.06
7.6: 0.15 0.02 0.00 0.14 0.01 0.07 0.08
7.8: 0.11 0.01 0.00 0.05 0.00 0.06 0.05
8.0: 0.17 0.02 0.00 0.07 0.00 0.09 0.09
8.2: 0.17 0.02 0.00 0.06 0.00 0.08 0.09
8.4: 0.14 0.02 0.00 0.05 0.00 0.08 0.06
8.6: 0.16 0.02 0.00 0.04 0.00 0.08 0.08
8.8: 0.13 0.01 0.00 0.03 0.00 0.06 0.07
9.0: 0.13 0.01 0.00 0.03 0.00 0.07 0.06
9.2: 0.12 0.01 0.00 0.02 0.00 0.06 0.06
9.4: 0.07 0.01 0.00 0.01 0.00 0.03 0.04
9.6: 0.10 0.01 0.00 0.01 0.00 0.07 0.03
9.8: 0.16 0.02 0.00 0.03 0.00 0.09 0.07
10.0: 0.20 0.02 0.00 0.03 0.00 0.10 0.10
10.2: 0.20 0.02 0.00 0.02 0.00 0.10 0.10
10.4: 0.13 0.02 0.00 0.01 0.00 0.05 0.08
10.6: 0.15 0.02 0.00 0.01 0.00 0.08 0.07
10.8: 0.21 0.03 0.00 0.02 0.00 0.12 0.09
11.0: 0.23 0.03 0.00 0.03 0.00 0.12 0.11
11.2: 0.26 0.03 0.00 0.02 0.00 0.12 0.13
11.4: 0.26 0.03 0.00 0.02 0.00 0.14 0.12
11.6: 0.25 0.03 0.00 0.02 0.00 0.13 0.12
11.8: 0.29 0.03 0.00 0.03 0.00 0.16 0.13
12.0: 0.31 0.04 0.00 0.03 0.00 0.15 0.16

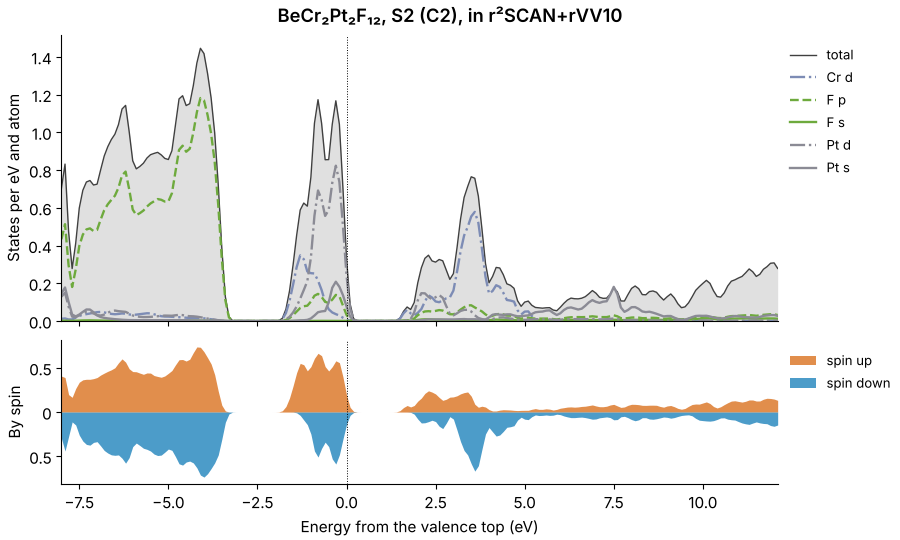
Density of states of S2, smeared by 0.1 eV. The gap on the k-mesh is 1.59 eV. The valence top has most weight on Pt d, and the conduction bottom on Cr d. No bands along a path were calculated for this cell of 51 atoms.

S24, an ordered state, has 51 atoms in the cell that was calculated.
Relaxed:
P1; a 4.955, b 5.097, c 26.554, α 91.8, β 92.7, γ 90.2
Be 0.542 0.941 0.418
Be 0.211 0.189 0.195
Be 0.900 0.654 0.196
Cr 0.151 0.043 0.994
Cr 0.651 0.543 0.994
Cr 0.899 0.119 0.655
Cr 0.399 0.617 0.654
Cr 0.305 0.184 0.318
Cr 0.805 0.686 0.318
Pt 0.500 0.996 0.759
Pt 0.099 0.920 0.860
Pt 0.600 0.418 0.861
Pt 0.338 0.638 0.518
Pt 0.843 0.131 0.520
Pt 0.483 0.868 0.111
F 0.978 0.004 0.929
F 0.560 0.661 0.721
F 0.710 0.426 0.635
F 0.803 0.164 0.724
F 0.459 0.849 0.974
F 0.929 0.248 0.835
F 0.426 0.337 0.794
F 0.190 0.828 0.790
F 0.269 0.592 0.885
F 0.575 0.931 0.638
F 0.969 0.739 0.015
F 0.782 0.503 0.928
F 0.237 0.562 0.588
F 0.764 0.818 0.385
F 0.128 0.504 0.338
F 0.312 0.063 0.385
F 0.222 0.309 0.674
F 0.168 0.301 0.493
F 0.672 0.168 0.451
F 0.423 0.713 0.448
F 0.507 0.975 0.543
F 0.978 0.004 0.302
F 0.085 0.806 0.673
F 0.018 0.076 0.588
F 0.313 0.281 0.250
F 0.519 0.575 0.061
F 0.336 0.345 0.973
F 0.313 0.099 0.060
F 0.630 0.369 0.334
F 0.463 0.145 0.164
F 0.624 0.652 0.166
F 0.062 0.426 0.172
F 0.041 0.929 0.196
F 0.845 0.239 0.015
F 0.480 0.863 0.298
F 0.842 0.571 0.250
Be has 4 F at 1.54–1.57 Å; Cr has 6 F at 1.88–1.92 Å; Pt has 4 F at 1.97–2.00 Å.
By those neighbours, the Be polyhedra share corners with one another and form isolated groups and chains; the Cr polyhedra share corners with one another and form sheets; the Pt polyhedra share corners with one another and form isolated groups, chains and sheets. All the bonds between cations and anions together form a three-dimensional network.
Volume 13.13 Å³/atom. Energy +28.1 meV/atom above DFT's lowest, where the learned potential had +3.5 above its own lowest of these.
On the final k-mesh, 5×5×1, the largest force is 0.035 eV/Å.
The gap is 1.32 eV, and the smallest direct one 1.33 eV.
The valence top lies at k = (0.000, 0.000, 0.000) in the calculated cell's axes in the up spin, and is 64% Pt d, 32% Pt s and 4% F p. Its inverse masses along x, y and z are 1.01, 1.07 and 0.00 per electron mass.
The conduction bottom lies at k = (-0.400, 0.400, 0.000) in the calculated cell's axes in the up spin, and is 59% Pt d, 18% Cr d, 17% F p and 3% F s. Its inverse masses along x, y and z are 0.28, 0.22 and 0.01 per electron mass.
The net moment's size is 18.00 μB for the 51 atoms, with Cr 2.70 in the atoms' spheres.
The relaxation and the bands in r²SCAN+rVV10 took 10480 s on 16 CPU cores (AMD EPYC).

S25, an ordered state, has 51 atoms in the cell that was calculated.
Relaxed:
P1; a 4.965, b 5.087, c 26.687, α 86.7, β 84.9, γ 89.8
Be 0.490 0.495 0.582
Be 0.127 0.151 0.804
Be 0.816 0.687 0.804
Cr 0.261 0.995 0.004
Cr 0.760 0.495 0.004
Cr 0.899 0.435 0.345
Cr 0.398 0.936 0.346
Cr 0.233 0.203 0.682
Cr 0.732 0.701 0.682
Pt 0.523 0.603 0.242
Pt 0.164 0.856 0.140
Pt 0.667 0.357 0.137
Pt 0.309 0.848 0.482
Pt 0.814 0.356 0.481
Pt 0.499 0.342 0.889
F 0.076 0.950 0.070
F 0.568 0.923 0.280
F 0.704 0.119 0.365
F 0.820 0.424 0.277
F 0.565 0.799 0.025
F 0.984 0.179 0.165
F 0.473 0.284 0.205
F 0.208 0.767 0.212
F 0.341 0.533 0.113
F 0.572 0.616 0.363
F 0.439 0.298 0.023
F 0.872 0.438 0.070
F 0.225 0.961 0.413
F 0.706 0.601 0.615
F 0.059 0.892 0.663
F 0.254 0.356 0.615
F 0.224 0.253 0.327
F 0.133 0.174 0.508
F 0.627 0.283 0.549
F 0.377 0.737 0.553
F 0.483 0.523 0.457
F 0.902 0.376 0.699
F 0.089 0.755 0.328
F 0.003 0.445 0.413
F 0.227 0.072 0.750
F 0.654 0.562 0.938
F 0.085 0.691 0.985
F 0.442 0.037 0.938
F 0.561 0.025 0.666
F 0.378 0.137 0.835
F 0.544 0.630 0.836
F 0.941 0.924 0.827
F 0.995 0.431 0.804
F 0.959 0.194 0.983
F 0.404 0.514 0.702
F 0.751 0.785 0.750
Be has 4 F at 1.54–1.57 Å; Cr has 6 F at 1.89–1.92 Å; Pt has 4 F at 1.97–2.00 Å.
By those neighbours, the Be polyhedra share corners with one another and form isolated groups and chains; the Cr polyhedra share corners with one another and form sheets; the Pt polyhedra share corners with one another and form isolated groups and chains. All the bonds between cations and anions together form a three-dimensional network.
Volume 13.14 Å³/atom. Energy +28.5 meV/atom above DFT's lowest, where the learned potential had +3.9 above its own lowest of these.
On the final k-mesh, 5×5×1, the largest force is 0.037 eV/Å.
The gap is 1.29 eV, and the smallest direct one 1.30 eV.
The valence top lies at k = (0.000, 0.000, 0.000) in the calculated cell's axes in the up spin, and is 64% Pt d, 32% Pt s and 3% F p. Its inverse masses along x, y and z are 0.95, 1.02 and 0.00 per electron mass.
The conduction bottom lies at k = (0.400, 0.400, 0.000) in the calculated cell's axes in the up spin, and is 59% Pt d, 17% F p, 17% Cr d and 3% F s. Its inverse masses along x, y and z are 0.28, 0.23 and 0.00 per electron mass.
The net moment's size is 18.00 μB for the 51 atoms, with Cr 2.69 in the atoms' spheres.
The relaxation and the bands in r²SCAN+rVV10 took 10520 s on 16 CPU cores (AMD EPYC).

S299, an ordered state, has 34 atoms in the cell that was calculated.
Relaxed:
C2/c; a 6.253, b 8.632, c 16.974, α 90.0, β 91.0, γ 90.0
Be 4e 0.500 0.659 0.250
Cr 8f 0.497 0.451 0.417
Pt 4e 0.500 0.251 0.250
Pt 4b 0.500 0.000 0.000
F 8f 0.066 0.940 0.678
F 8f 0.450 0.367 0.980
F 8f 0.691 0.236 0.773
F 8f 0.553 0.258 0.366
F 8f 0.707 0.003 0.091
F 8f 0.702 0.898 0.427
Be has 4 F at 1.54–1.55 Å; Cr has 6 F at 1.91–1.93 Å; Pt has 4 F at 1.98–2.00 Å.
By those neighbours, no two Be share an anion; the Cr polyhedra share edges with one another and form isolated groups; no two Pt share an anion. All the bonds between cations and anions together form a three-dimensional network.
Volume 13.47 Å³/atom. Energy +55.8 meV/atom above DFT's lowest, where the learned potential had +25.2 above its own lowest of these.
On the final k-mesh, 5×5×2, the largest force is 0.008 eV/Å.
The gap is 2.10 eV, and the smallest direct one 2.12 eV.
The valence top lies at k = (-0.200, 0.200, 0.000) in the calculated cell's axes in the up spin, and is 58% Pt d, 26% Pt s, 9% F p and 6% Cr d. Its inverse masses along x, y and z are 0.13, 0.04 and 0.19 per electron mass.
The conduction bottom lies at k = (0.400, 0.200, 0.000) in the calculated cell's axes in the up spin, and is 47% Pt d, 33% Cr d and 16% F p. Its inverse masses along x, y and z are 0.82, 0.01 and 0.03 per electron mass.
The net moment's size is 12.00 μB for the 34 atoms, with Cr 2.70 in the atoms' spheres.
The relaxation and the bands in r²SCAN+rVV10 took 5198 s on 16 CPU cores (Intel(R) Xeon(R) Processor).

S3, an ordered state, has 51 atoms in the cell that was calculated.
Its relaxation, from the learned potential's structure, with the volume in Å³/atom, the pressure in GPa, the largest force in eV/Å and the energy in meV/atom above the last step's:
12.386 +0.75 0.210 +1.51
12.139 +1.62 0.197 +0.94
12.234 -0.19 0.028 +0.03
12.205 +0.22 0.009 0.00
Relaxed:
P1; a 3.821, b 12.848, c 13.346, α 106.1, β 98.2, γ 90.0
Be 0.947 0.500 0.003
Be 0.113 0.500 0.337
Be 0.780 0.500 0.669
Cr 0.919 0.326 0.455
Cr 0.824 0.675 0.217
Cr 0.606 0.325 0.788
Cr 0.473 0.674 0.550
Cr 0.245 0.326 0.122
Cr 0.116 0.675 0.883
Pt 0.204 0.890 0.444
Pt 0.526 0.111 0.228
Pt 0.856 0.890 0.778
Pt 0.760 0.110 0.560
Pt 0.968 0.891 0.112
Pt 0.416 0.111 0.894
F 0.879 0.191 0.349
F 0.855 0.810 0.322
F 0.980 0.028 0.438
F 0.753 0.973 0.235
F 0.985 0.249 0.559
F 0.421 0.323 0.455
F 0.746 0.751 0.113
F 0.321 0.676 0.217
F 0.889 0.407 0.354
F 0.960 0.456 0.569
F 0.881 0.595 0.319
F 0.185 0.406 0.021
F 0.529 0.190 0.682
F 0.507 0.809 0.656
F 0.630 0.028 0.771
F 0.544 0.972 0.568
F 0.655 0.248 0.893
F 0.105 0.323 0.788
F 0.432 0.751 0.446
F 0.972 0.677 0.550
F 0.564 0.405 0.687
F 0.162 0.594 0.985
F 0.541 0.594 0.651
F 0.394 0.544 0.437
F 0.187 0.191 0.016
F 0.194 0.810 0.989
F 0.184 0.029 0.105
F 0.193 0.974 0.902
F 0.293 0.249 0.227
F 0.743 0.323 0.122
F 0.084 0.752 0.779
F 0.618 0.677 0.883
F 0.670 0.455 0.902
F 0.289 0.456 0.236
F 0.771 0.544 0.104
F 0.055 0.544 0.770
Be has 4 F at 1.56 Å; Cr has 6 F at 1.90–1.92 Å; Pt has 4 F at 1.98–1.99 Å.
By those neighbours, no two Be share an anion; the Cr polyhedra share corners with one another and form chains; the Pt polyhedra share corners with one another and form chains. All the bonds between cations and anions together form a three-dimensional network.

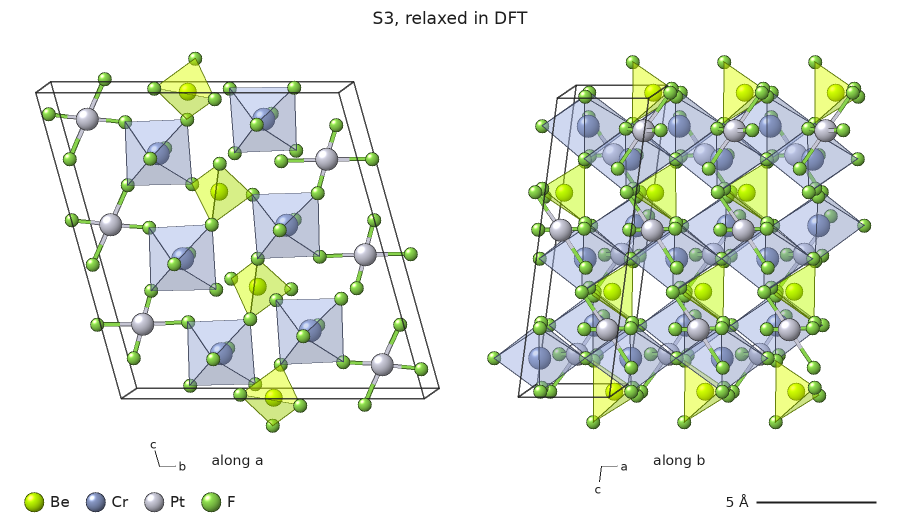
S3, relaxed in DFT, seen along a (left) and along b (right), with its conventional cell outlined. Polyhedra are drawn round Be and Cr.

Volume 12.21 Å³/atom. Energy +23.3 meV/atom above DFT's lowest, where the learned potential had +0.4 above its own lowest of these.
On the final k-mesh, 6×2×2, the largest force is 0.011 eV/Å.
The gap is 1.58 eV, and the smallest direct one 1.79 eV.
The valence top lies at k = (0.500, 0.000, 0.500) in the calculated cell's axes in the up spin, and is 65% Pt d, 26% Pt s and 7% F p. Its inverse masses along x, y and z are 0.20, 0.01 and 0.13 per electron mass.
The conduction bottom lies at k = (0.000, 0.000, 0.500) in the calculated cell's axes in the up spin, and is 78% Cr d, 12% Pt d, 5% F p and 3% F s. Its inverse masses along x, y and z are 2.07, 0.24 and 0.19 per electron mass.
The net moment's size is 18.00 μB for the 51 atoms, with Cr 2.69 in the atoms' spheres.
The relaxation and the bands in r²SCAN+rVV10 took 10669 s on 16 CPU cores (Intel(R) Xeon(R) Processor).
The density of states per eV and atom, smeared by 0.1 eV, against the energy in eV from the valence top. An orbital's share counts only what lies in the atoms' spheres. Energies with no states are left out. Columns: total, F p, Cr d, Pt s, Pt d, up, down.
-8.0: 0.72 0.44 0.01 0.15 0.13 0.41 0.31
-7.8: 0.47 0.30 0.01 0.10 0.07 0.20 0.27
-7.6: 0.44 0.29 0.02 0.02 0.02 0.27 0.16
-7.4: 0.68 0.45 0.03 0.05 0.04 0.36 0.32
-7.2: 0.75 0.50 0.04 0.06 0.05 0.38 0.38
-7.0: 0.74 0.49 0.05 0.03 0.03 0.40 0.34
-6.8: 0.89 0.60 0.05 0.02 0.04 0.44 0.45
-6.6: 0.92 0.62 0.04 0.01 0.05 0.45 0.47
-6.4: 1.06 0.72 0.04 0.01 0.05 0.57 0.49
-6.2: 1.15 0.79 0.04 0.01 0.05 0.57 0.58
-6.0: 0.84 0.58 0.03 0.00 0.03 0.44 0.39
-5.8: 0.81 0.56 0.04 0.00 0.02 0.44 0.37
-5.6: 0.88 0.62 0.04 0.00 0.02 0.45 0.43
-5.4: 0.89 0.64 0.03 0.00 0.02 0.40 0.49
-5.2: 0.86 0.62 0.03 0.00 0.03 0.40 0.46
-5.0: 0.89 0.66 0.02 0.00 0.03 0.45 0.44
-4.8: 1.07 0.81 0.02 0.00 0.03 0.54 0.53
-4.6: 1.19 0.92 0.02 0.00 0.03 0.60 0.59
-4.4: 1.18 0.94 0.02 0.00 0.03 0.61 0.57
-4.2: 1.36 1.10 0.02 0.00 0.02 0.73 0.63
-4.0: 1.40 1.16 0.01 0.00 0.02 0.67 0.73
-3.8: 1.16 0.97 0.01 0.00 0.01 0.53 0.63
-3.6: 0.68 0.58 0.00 0.00 0.00 0.21 0.47
-3.4: 0.11 0.09 0.00 0.00 0.00 0.01 0.10
-1.8: 0.02 0.00 0.01 0.00 0.00 0.02 0.00
-1.6: 0.18 0.02 0.12 0.00 0.03 0.18 0.00
-1.4: 0.48 0.05 0.30 0.00 0.08 0.47 0.01
-1.2: 0.61 0.08 0.31 0.00 0.17 0.51 0.10
-1.0: 0.80 0.11 0.26 0.02 0.36 0.52 0.27
-0.8: 1.19 0.15 0.21 0.05 0.71 0.68 0.51
-0.6: 0.86 0.10 0.09 0.06 0.57 0.51 0.35
-0.4: 1.04 0.12 0.04 0.18 0.73 0.51 0.54
-0.2: 1.00 0.13 0.03 0.18 0.71 0.54 0.46
0.0: 0.28 0.03 0.01 0.07 0.20 0.16 0.12
0.2: 0.01 0.00 0.00 0.00 0.01 0.01 0.00
1.6: 0.06 0.00 0.05 0.00 0.00 0.06 0.00
1.8: 0.06 0.01 0.04 0.00 0.01 0.06 0.00
2.0: 0.22 0.03 0.05 0.00 0.12 0.13 0.09
2.2: 0.33 0.05 0.11 0.01 0.14 0.21 0.12
2.4: 0.33 0.05 0.12 0.01 0.12 0.23 0.09
2.6: 0.33 0.06 0.10 0.01 0.14 0.16 0.17
2.8: 0.25 0.04 0.12 0.01 0.07 0.14 0.11
3.0: 0.26 0.04 0.17 0.01 0.03 0.17 0.09
3.2: 0.57 0.06 0.39 0.01 0.05 0.21 0.35
3.4: 0.72 0.08 0.51 0.01 0.06 0.22 0.50
3.6: 0.75 0.07 0.57 0.01 0.03 0.08 0.67
3.8: 0.46 0.05 0.36 0.01 0.01 0.07 0.39
4.0: 0.20 0.02 0.14 0.02 0.01 0.02 0.18
4.2: 0.28 0.04 0.19 0.04 0.02 0.01 0.27
4.4: 0.24 0.03 0.14 0.03 0.02 0.03 0.21
4.6: 0.19 0.03 0.11 0.03 0.01 0.02 0.17
4.8: 0.10 0.02 0.05 0.03 0.01 0.02 0.08
5.0: 0.10 0.02 0.05 0.03 0.01 0.02 0.08
5.2: 0.08 0.01 0.02 0.04 0.01 0.03 0.05
5.4: 0.07 0.01 0.01 0.05 0.01 0.03 0.04
5.6: 0.07 0.01 0.00 0.06 0.01 0.04 0.03
5.8: 0.06 0.01 0.00 0.04 0.01 0.03 0.03
6.0: 0.10 0.01 0.00 0.05 0.01 0.05 0.04
6.2: 0.09 0.02 0.00 0.06 0.01 0.04 0.05
6.4: 0.10 0.02 0.00 0.06 0.01 0.06 0.05
6.6: 0.16 0.03 0.00 0.09 0.01 0.08 0.08
6.8: 0.13 0.02 0.00 0.09 0.01 0.07 0.06
7.0: 0.13 0.02 0.00 0.09 0.01 0.06 0.07
7.2: 0.15 0.03 0.00 0.13 0.01 0.08 0.07
7.4: 0.15 0.03 0.00 0.14 0.01 0.08 0.08
7.6: 0.14 0.02 0.00 0.09 0.01 0.07 0.07
7.8: 0.11 0.01 0.00 0.04 0.00 0.06 0.05
8.0: 0.16 0.02 0.00 0.09 0.00 0.08 0.08
8.2: 0.14 0.02 0.00 0.05 0.00 0.07 0.08
8.4: 0.15 0.02 0.00 0.05 0.00 0.09 0.07
8.6: 0.18 0.02 0.00 0.06 0.00 0.09 0.09
8.8: 0.11 0.01 0.00 0.03 0.00 0.05 0.06
9.0: 0.13 0.01 0.00 0.02 0.00 0.07 0.06
9.2: 0.12 0.01 0.00 0.02 0.00 0.06 0.06
9.4: 0.07 0.01 0.00 0.01 0.00 0.04 0.04
9.6: 0.11 0.01 0.00 0.02 0.00 0.08 0.03
9.8: 0.20 0.02 0.00 0.03 0.00 0.10 0.09
10.0: 0.18 0.02 0.00 0.03 0.00 0.08 0.10
10.2: 0.16 0.02 0.00 0.02 0.00 0.08 0.08
10.4: 0.14 0.02 0.00 0.01 0.00 0.06 0.08
10.6: 0.16 0.02 0.00 0.02 0.00 0.08 0.08
10.8: 0.21 0.03 0.00 0.03 0.00 0.13 0.08
11.0: 0.22 0.03 0.00 0.03 0.00 0.11 0.12
11.2: 0.24 0.03 0.00 0.02 0.00 0.13 0.12
11.4: 0.23 0.03 0.00 0.02 0.00 0.12 0.11
11.6: 0.25 0.03 0.00 0.03 0.00 0.13 0.12
11.8: 0.29 0.03 0.00 0.03 0.00 0.16 0.14
12.0: 0.30 0.03 0.00 0.03 0.00 0.15 0.15

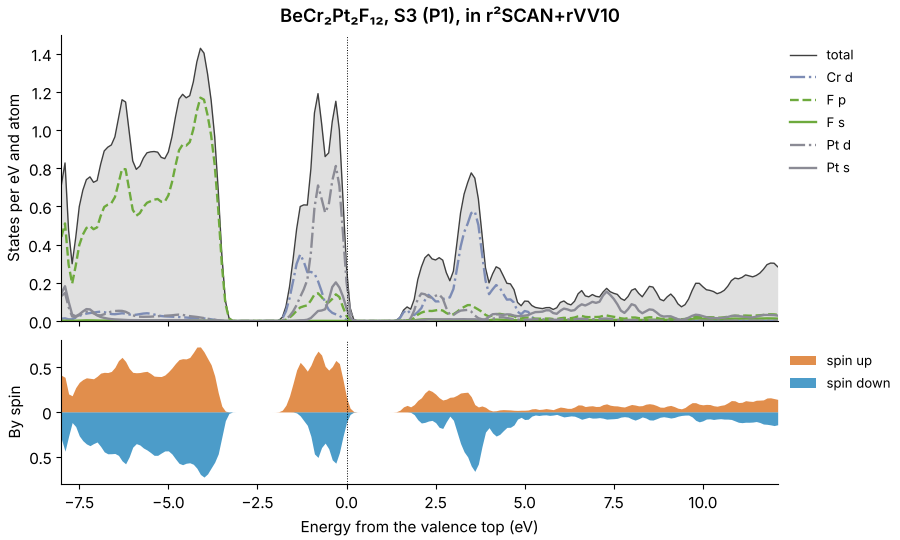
Density of states of S3, smeared by 0.1 eV. The gap on the k-mesh is 1.58 eV. The valence top has most weight on Pt d, and the conduction bottom on Cr d. No bands along a path were calculated for this cell of 51 atoms.

S38, an ordered state, has 34 atoms in the cell that was calculated.
Relaxed:
P1; a 4.993, b 5.025, c 18.015, α 84.2, β 82.7, γ 89.9
Be 0.681 0.416 0.357
Be 0.452 0.573 0.857
Cr 0.668 0.273 0.004
Cr 0.167 0.773 0.005
Cr 0.352 0.575 0.506
Cr 0.852 0.076 0.505
Pt 0.559 0.213 0.205
Pt 0.049 0.705 0.208
Pt 0.263 0.427 0.705
Pt 0.766 0.921 0.705
F 0.660 0.093 0.103
F 0.755 0.162 0.407
F 0.649 0.373 0.538
F 0.545 0.627 0.407
F 0.839 0.578 0.034
F 0.227 0.380 0.173
F 0.946 0.535 0.312
F 0.469 0.333 0.307
F 0.874 0.031 0.244
F 0.181 0.275 0.475
F 0.340 0.446 0.032
F 0.159 0.883 0.104
F 0.152 0.504 0.603
F 0.198 0.668 0.906
F 0.997 0.100 0.974
F 0.663 0.445 0.905
F 0.524 0.878 0.534
F 0.915 0.240 0.745
F 0.578 0.828 0.809
F 0.364 0.358 0.808
F 0.616 0.604 0.667
F 0.497 0.966 0.976
F 0.053 0.776 0.474
F 0.963 0.010 0.603
Be has 4 F at 1.55–1.56 Å; Cr has 6 F at 1.89–1.91 Å; Pt has 4 F at 1.98–2.00 Å.
By those neighbours, no two Be share an anion; the Cr polyhedra share corners with one another and form sheets; the Pt polyhedra share corners with one another and form chains. All the bonds between cations and anions together form a three-dimensional network.
Volume 13.12 Å³/atom. Energy +29.0 meV/atom above DFT's lowest, where the learned potential had +5.8 above its own lowest of these.
On the final k-mesh, 5×5×2, the largest force is 0.026 eV/Å.
The gap is 1.40 eV, and direct to within 0.005 eV.
The valence top lies at k = (0.000, 0.000, 0.000) in the calculated cell's axes in the up spin, and is 65% Pt d, 31% Pt s and 3% F p. Its inverse masses along x, y and z are 1.10, 1.14 and 0.00 per electron mass.
The conduction bottom lies at k = (0.400, 0.400, 0.000) in the calculated cell's axes in the up spin, and is 57% Pt d, 21% Cr d, 17% F p and 3% F s. Its inverse masses along x, y and z are 0.18, 0.28 and 0.02 per electron mass.
The net moment's size is 12.00 μB for the 34 atoms, with Cr 2.70 in the atoms' spheres.
The relaxation and the bands in r²SCAN+rVV10 took 6196 s on 16 CPU cores (AMD EPYC).

S4, an ordered state, has 51 atoms in the cell that was calculated.
Its relaxation, from the learned potential's structure, with the volume in Å³/atom, the pressure in GPa, the largest force in eV/Å and the energy in meV/atom above the last step's:
12.373 +0.75 0.210 +1.50
12.127 +1.64 0.192 +0.94
12.230 -0.30 0.018 +0.01
12.180 +0.35 0.012 +0.03
12.202 +0.30 0.006 +0.01
12.233 +0.06 0.008 0.00
Relaxed:
C2; a 26.485, b 3.822, c 12.837, α 90.0, β 106.2, γ 90.0
Be 4c 0.167 0.807 0.000
Be 2a 0.000 0.806 0.000
Cr 4c 0.393 0.540 0.825
Cr 4c 0.273 0.555 0.175
Cr 4c 0.060 0.571 0.825
Pt 4c 0.387 0.829 0.389
Pt 4c 0.279 0.820 0.610
Pt 4c 0.054 0.828 0.390
F 4c 0.340 0.531 0.690
F 4c 0.326 0.539 0.309
F 4c 0.384 0.601 0.526
F 4c 0.282 0.595 0.473
F 4c 0.445 0.558 0.748
F 4c 0.393 0.040 0.823
F 4c 0.222 0.558 0.252
F 4c 0.274 0.054 0.177
F 4c 0.342 0.532 0.906
F 4c 0.450 0.532 0.955
F 4c 0.283 0.076 0.956
F 4c 0.176 0.038 0.907
F 4c 0.007 0.544 0.690
F 4c 0.051 0.604 0.528
F 4c 0.112 0.568 0.748
F 4c 0.060 0.070 0.823
F 4c 0.009 0.580 0.906
F 4c 0.383 0.082 0.045
Be has 4 F at 1.56 Å; Cr has 6 F at 1.90–1.92 Å; Pt has 4 F at 1.98–1.99 Å.
By those neighbours, no two Be share an anion; the Cr polyhedra share corners with one another and form chains; the Pt polyhedra share corners with one another and form chains. All the bonds between cations and anions together form a three-dimensional network.

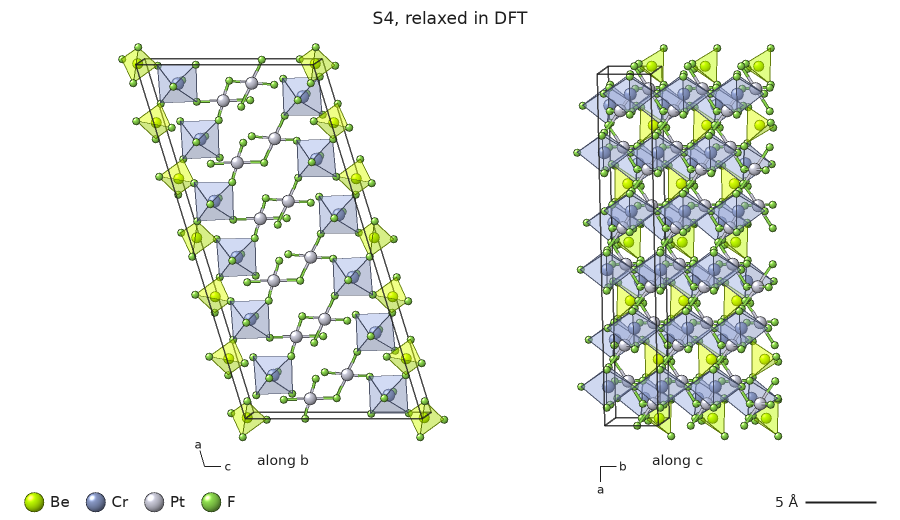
S4, relaxed in DFT, seen along b (left) and along c (right), with its conventional cell outlined. Polyhedra are drawn round Be and Cr.

Volume 12.23 Å³/atom. Energy +23.3 meV/atom above DFT's lowest, where the learned potential had +0.4 above its own lowest of these.
On the final k-mesh, 6×2×2, the largest force is 0.009 eV/Å.
The gap is 1.59 eV, and the smallest direct one 1.77 eV.
The valence top lies at k = (0.500, 0.000, 0.000) in the calculated cell's axes in the up spin, and is 65% Pt d, 27% Pt s and 6% F p. Its inverse masses along x, y and z are 0.13, 0.22 and 0.01 per electron mass.
The conduction bottom lies at k = (0.000, 0.000, 0.500) in the calculated cell's axes in the up spin, and is 77% Cr d, 13% Pt d, 5% F p and 3% F s. Its inverse masses along x, y and z are 0.18, 2.05 and 0.24 per electron mass.
The net moment's size is 18.00 μB for the 51 atoms, with Cr 2.69 in the atoms' spheres.
The relaxation and the bands in r²SCAN+rVV10 took 8477 s on 16 CPU cores (AMD EPYC).
The density of states per eV and atom, smeared by 0.1 eV, against the energy in eV from the valence top. An orbital's share counts only what lies in the atoms' spheres. Energies with no states are left out. Columns: total, F p, Cr d, Pt s, Pt d, up, down.
-8.0: 0.67 0.41 0.01 0.14 0.12 0.39 0.28
-7.8: 0.51 0.32 0.01 0.11 0.08 0.21 0.30
-7.6: 0.40 0.26 0.02 0.02 0.02 0.26 0.14
-7.4: 0.68 0.45 0.03 0.05 0.04 0.36 0.32
-7.2: 0.74 0.49 0.04 0.06 0.05 0.37 0.37
-7.0: 0.73 0.48 0.05 0.03 0.03 0.40 0.33
-6.8: 0.87 0.59 0.05 0.02 0.03 0.44 0.44
-6.6: 0.95 0.63 0.04 0.01 0.05 0.47 0.48
-6.4: 1.04 0.71 0.04 0.01 0.05 0.55 0.49
-6.2: 1.15 0.80 0.04 0.01 0.05 0.56 0.59
-6.0: 0.83 0.58 0.03 0.00 0.03 0.44 0.39
-5.8: 0.79 0.55 0.03 0.00 0.02 0.44 0.35
-5.6: 0.87 0.61 0.04 0.00 0.02 0.46 0.42
-5.4: 0.90 0.64 0.04 0.00 0.02 0.42 0.48
-5.2: 0.89 0.65 0.03 0.00 0.03 0.40 0.49
-5.0: 0.88 0.65 0.02 0.00 0.03 0.44 0.44
-4.8: 1.03 0.78 0.02 0.00 0.03 0.53 0.50
-4.6: 1.21 0.94 0.02 0.01 0.03 0.61 0.60
-4.4: 1.15 0.91 0.02 0.00 0.03 0.59 0.56
-4.2: 1.34 1.08 0.02 0.00 0.02 0.72 0.62
-4.0: 1.40 1.15 0.01 0.00 0.02 0.68 0.72
-3.8: 1.20 1.00 0.01 0.00 0.01 0.55 0.65
-3.6: 0.76 0.65 0.00 0.00 0.00 0.26 0.50
-3.4: 0.15 0.13 0.00 0.00 0.00 0.02 0.13
-1.8: 0.02 0.00 0.01 0.00 0.00 0.02 0.00
-1.6: 0.16 0.02 0.11 0.00 0.02 0.16 0.00
-1.4: 0.45 0.05 0.28 0.00 0.07 0.44 0.01
-1.2: 0.63 0.08 0.33 0.00 0.16 0.54 0.09
-1.0: 0.76 0.10 0.25 0.01 0.33 0.51 0.25
-0.8: 1.17 0.14 0.21 0.05 0.69 0.66 0.51
-0.6: 0.85 0.10 0.10 0.05 0.56 0.51 0.34
-0.4: 1.04 0.11 0.04 0.18 0.73 0.51 0.53
-0.2: 1.04 0.13 0.03 0.18 0.74 0.56 0.48
0.0: 0.34 0.03 0.01 0.08 0.25 0.20 0.14
0.2: 0.01 0.00 0.00 0.00 0.01 0.01 0.00
1.6: 0.05 0.00 0.04 0.00 0.00 0.05 0.00
1.8: 0.06 0.01 0.04 0.00 0.01 0.06 0.00
2.0: 0.21 0.03 0.04 0.00 0.11 0.13 0.08
2.2: 0.33 0.05 0.11 0.01 0.15 0.21 0.12
2.4: 0.32 0.05 0.12 0.01 0.11 0.22 0.09
2.6: 0.32 0.06 0.10 0.01 0.13 0.16 0.16
2.8: 0.27 0.05 0.12 0.01 0.08 0.14 0.13
3.0: 0.25 0.03 0.16 0.01 0.03 0.17 0.08
3.2: 0.54 0.06 0.37 0.01 0.05 0.20 0.34
3.4: 0.71 0.08 0.50 0.01 0.06 0.23 0.48
3.6: 0.77 0.07 0.59 0.01 0.03 0.09 0.68
3.8: 0.48 0.05 0.38 0.01 0.01 0.07 0.41
4.0: 0.20 0.02 0.15 0.02 0.01 0.03 0.18
4.2: 0.28 0.03 0.18 0.04 0.02 0.01 0.26
4.4: 0.25 0.04 0.15 0.03 0.02 0.03 0.22
4.6: 0.19 0.03 0.11 0.03 0.01 0.02 0.17
4.8: 0.10 0.02 0.05 0.02 0.01 0.02 0.09
5.0: 0.10 0.02 0.05 0.03 0.01 0.02 0.08
5.2: 0.08 0.01 0.02 0.04 0.01 0.03 0.05
5.4: 0.07 0.01 0.01 0.05 0.01 0.03 0.04
5.6: 0.07 0.01 0.00 0.06 0.01 0.04 0.03
5.8: 0.06 0.01 0.00 0.04 0.01 0.02 0.03
6.0: 0.07 0.01 0.00 0.04 0.01 0.04 0.03
6.2: 0.11 0.02 0.00 0.07 0.01 0.06 0.06
6.4: 0.12 0.02 0.00 0.07 0.01 0.05 0.06
6.6: 0.12 0.02 0.00 0.07 0.01 0.07 0.06
6.8: 0.15 0.02 0.00 0.10 0.01 0.07 0.07
7.0: 0.15 0.02 0.00 0.10 0.01 0.07 0.08
7.2: 0.12 0.02 0.00 0.10 0.01 0.06 0.06
7.4: 0.15 0.03 0.00 0.14 0.01 0.08 0.07
7.6: 0.15 0.02 0.00 0.14 0.01 0.07 0.08
7.8: 0.11 0.01 0.00 0.05 0.00 0.06 0.05
8.0: 0.17 0.02 0.00 0.07 0.00 0.09 0.09
8.2: 0.17 0.02 0.00 0.06 0.00 0.08 0.09
8.4: 0.14 0.02 0.00 0.05 0.00 0.08 0.07
8.6: 0.16 0.02 0.00 0.04 0.00 0.08 0.08
8.8: 0.13 0.01 0.00 0.03 0.00 0.06 0.07
9.0: 0.13 0.01 0.00 0.03 0.00 0.07 0.06
9.2: 0.12 0.01 0.00 0.02 0.00 0.06 0.06
9.4: 0.07 0.01 0.00 0.01 0.00 0.03 0.04
9.6: 0.10 0.01 0.00 0.01 0.00 0.07 0.03
9.8: 0.17 0.02 0.00 0.03 0.00 0.09 0.08
10.0: 0.20 0.02 0.00 0.03 0.00 0.11 0.10
10.2: 0.19 0.02 0.00 0.02 0.00 0.09 0.10
10.4: 0.13 0.02 0.00 0.01 0.00 0.05 0.08
10.6: 0.16 0.02 0.00 0.02 0.00 0.09 0.07
10.8: 0.21 0.03 0.00 0.02 0.00 0.12 0.09
11.0: 0.22 0.03 0.00 0.03 0.00 0.11 0.11
11.2: 0.26 0.03 0.00 0.02 0.00 0.13 0.13
11.4: 0.26 0.03 0.00 0.02 0.00 0.13 0.12
11.6: 0.26 0.03 0.00 0.02 0.00 0.13 0.12
11.8: 0.28 0.03 0.00 0.03 0.00 0.15 0.14
12.0: 0.31 0.04 0.00 0.03 0.00 0.15 0.15

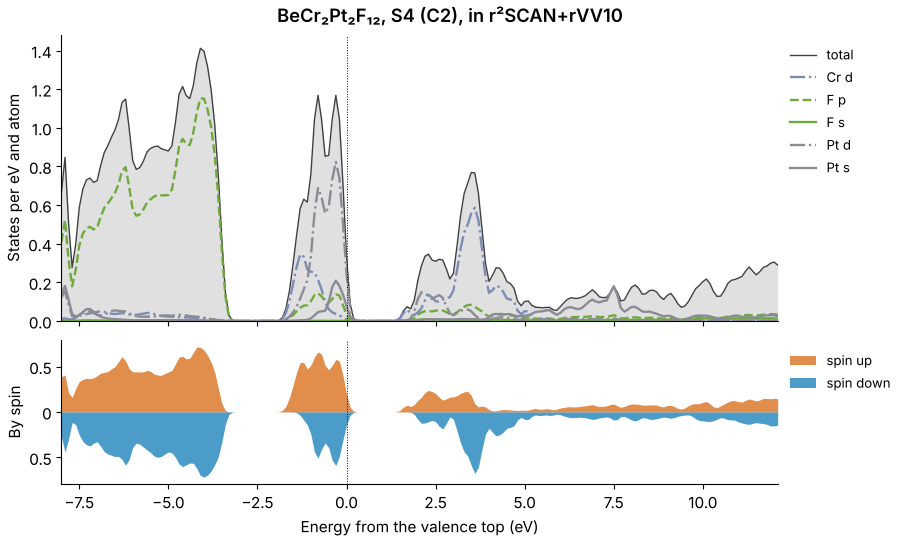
Density of states of S4, smeared by 0.1 eV. The gap on the k-mesh is 1.59 eV. The valence top has most weight on Pt d, and the conduction bottom on Cr d. No bands along a path were calculated for this cell of 51 atoms.

S5, an ordered state, has 17 atoms in the cell that was calculated.
Its relaxation, from the learned potential's structure, with the volume in Å³/atom, the pressure in GPa, the largest force in eV/Å and the energy in meV/atom above the last step's:
12.343 +0.76 0.205 +1.32
12.097 +1.65 0.186 +0.96
12.223 -0.28 0.021 +0.02
12.212 +0.08 0.010 0.00
Relaxed:
C2; a 8.817, b 3.822, c 12.833, α 90.0, β 106.2, γ 90.0
Be 2a 0.000 0.483 0.000
Cr 4c 0.821 0.234 0.174
Pt 4c 0.837 0.507 0.610
F 4c 0.980 0.219 0.309
F 4c 0.848 0.282 0.473
F 4c 0.665 0.241 0.252
F 4c 0.821 0.733 0.177
F 4c 0.973 0.254 0.094
F 4c 0.651 0.212 0.044
Be has 4 F at 1.56 Å; Cr has 6 F at 1.90–1.91 Å; Pt has 4 F at 1.98–1.99 Å.
By those neighbours, no two Be share an anion; the Cr polyhedra share corners with one another and form chains; the Pt polyhedra share corners with one another and form chains. All the bonds between cations and anions together form a three-dimensional network.

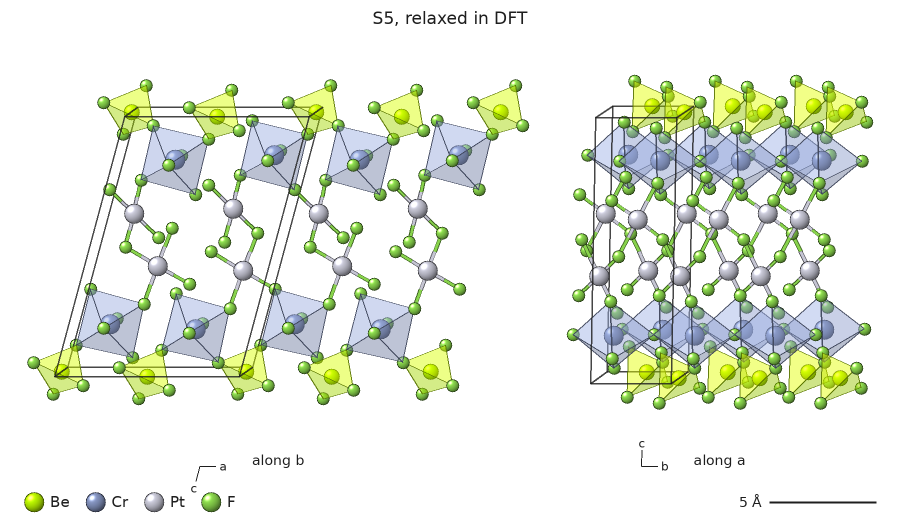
S5, relaxed in DFT, seen along b (left) and along a (right), with its conventional cell outlined. Polyhedra are drawn round Be and Cr.

Volume 12.21 Å³/atom. Energy +23.5 meV/atom above DFT's lowest, where the learned potential had +0.9 above its own lowest of these.
On the final k-mesh, 7×5×2, the largest force is 0.010 eV/Å.
The gap is 1.58 eV, and the smallest direct one 1.79 eV.
The valence top lies at L_2 in the up spin, and is 65% Pt d, 27% Pt s and 6% F p. Its inverse masses along x, y and z are 0.14, 0.22 and 0.01 per electron mass.
The conduction bottom lies at Y_2 in the up spin, and is 78% Cr d, 11% Pt d, 5% F p and 3% F s. Its inverse masses along x, y and z are 0.19, 2.09 and 0.26 per electron mass.
The net moment's size is 6.00 μB for the 17 atoms, with Cr 2.69 in the atoms' spheres.
The relaxation and the bands in r²SCAN+rVV10 took 2152 s on 16 CPU cores (Intel(R) Xeon(R) Processor).
The bands nearest the valence top, in eV from it, for the up spin:
Γ: -1.03 -0.84 -0.78 -0.62 -0.41 -0.36 -0.22 -0.18 1.71 1.74 2.00 2.46 3.26 3.52 4.07 5.92
C: -0.74 -0.72 -0.51 -0.48 -0.29 -0.26 -0.11 -0.03 2.24 2.56 3.01 3.03 3.66 3.77 6.70 6.89
C_2: -0.74 -0.72 -0.51 -0.48 -0.29 -0.26 -0.11 -0.03 2.24 2.56 3.01 3.03 3.66 3.77 6.70 6.89
Y_2: -0.97 -0.85 -0.69 -0.69 -0.38 -0.27 -0.26 -0.20 1.60 1.72 2.29 2.73 2.77 3.12 5.52 5.98
M_2: -0.98 -0.85 -0.69 -0.69 -0.38 -0.27 -0.26 -0.20 1.64 1.68 2.29 2.68 2.83 3.12 5.50 5.98
D: -0.72 -0.71 -0.49 -0.47 -0.28 -0.27 -0.10 -0.02 2.28 2.51 2.96 3.12 3.75 3.78 6.81 6.85
D_2: -0.72 -0.71 -0.49 -0.47 -0.28 -0.27 -0.10 -0.02 2.28 2.51 2.96 3.12 3.75 3.78 6.81 6.85
A: -1.01 -0.84 -0.77 -0.62 -0.41 -0.37 -0.22 -0.18 1.72 1.73 1.98 2.52 3.18 3.57 4.12 5.63
L_2: -0.72 -0.64 -0.47 -0.42 -0.31 -0.27 -0.07 0.01 2.28 2.54 2.86 3.34 3.75 3.89 6.54 6.87
V_2: -0.71 -0.64 -0.47 -0.43 -0.32 -0.27 -0.07 0.01 2.27 2.55 2.86 3.33 3.75 3.89 6.53 6.87
0.5 of the way from Γ to C: -0.73 -0.72 -0.58 -0.51 -0.41 -0.26 -0.12 -0.11 2.17 2.40 3.07 3.12 3.29 3.36 5.06 6.60
0.5 of the way from C_2 to Y_2: -0.90 -0.81 -0.64 -0.63 -0.39 -0.24 -0.20 -0.15 2.06 2.43 2.60 2.79 2.90 3.17 5.82 6.33
0.5 of the way from Y_2 to Γ: -1.02 -0.84 -0.73 -0.64 -0.41 -0.32 -0.26 -0.19 1.67 1.71 2.06 2.61 3.02 3.35 4.57 6.29
0.5 of the way from Γ to M_2: -1.01 -0.84 -0.73 -0.65 -0.41 -0.32 -0.26 -0.18 1.67 1.71 2.07 2.62 3.02 3.35 4.56 6.37
0.5 of the way from M_2 to D: -0.91 -0.80 -0.63 -0.62 -0.38 -0.24 -0.20 -0.14 2.08 2.44 2.70 2.70 3.00 3.17 5.84 6.36
0.5 of the way from D_2 to A: -0.73 -0.72 -0.59 -0.53 -0.41 -0.27 -0.12 -0.12 2.13 2.45 3.00 3.08 3.22 3.42 5.01 6.48
0.5 of the way from A to Γ: -1.02 -0.84 -0.77 -0.62 -0.41 -0.37 -0.22 -0.18 1.71 1.74 1.99 2.49 3.22 3.55 4.09 5.76
0.5 of the way from L_2 to Γ: -0.80 -0.74 -0.62 -0.56 -0.41 -0.27 -0.16 -0.12 2.09 2.46 2.82 2.85 3.17 3.41 4.88 6.48
0.5 of the way from Γ to V_2: -0.80 -0.74 -0.62 -0.56 -0.41 -0.27 -0.16 -0.12 2.09 2.46 2.81 2.86 3.17 3.41 4.88 6.49
The bands nearest the valence top, in eV from it, for the down spin:
Γ: -1.25 -0.89 -0.88 -0.72 -0.42 -0.39 -0.32 -0.23 2.04 2.69 3.10 3.13 3.16 3.18 3.22 3.26
C: -0.85 -0.85 -0.59 -0.56 -0.38 -0.29 -0.13 -0.05 2.36 2.70 3.51 3.53 3.77 3.77 3.81 3.82
C_2: -0.85 -0.85 -0.59 -0.56 -0.38 -0.29 -0.13 -0.05 2.36 2.70 3.51 3.53 3.77 3.77 3.81 3.82
Y_2: -1.15 -0.91 -0.82 -0.78 -0.37 -0.32 -0.30 -0.23 2.09 2.76 3.09 3.11 3.12 3.14 3.30 3.39
M_2: -1.15 -0.91 -0.82 -0.78 -0.37 -0.32 -0.30 -0.22 2.09 2.77 3.09 3.12 3.12 3.13 3.29 3.37
D: -0.85 -0.84 -0.57 -0.56 -0.38 -0.30 -0.12 -0.04 2.39 2.67 3.51 3.53 3.80 3.80 3.83 3.84
D_2: -0.85 -0.84 -0.57 -0.56 -0.38 -0.30 -0.12 -0.04 2.39 2.67 3.51 3.53 3.80 3.80 3.83 3.84
A: -1.25 -0.88 -0.88 -0.72 -0.41 -0.39 -0.31 -0.23 2.03 2.68 3.13 3.13 3.16 3.16 3.21 3.29
L_2: -0.89 -0.78 -0.56 -0.53 -0.40 -0.30 -0.10 0.00 2.44 2.60 3.51 3.58 3.85 3.85 3.86 3.89
V_2: -0.89 -0.78 -0.56 -0.53 -0.40 -0.30 -0.10 0.00 2.44 2.60 3.51 3.58 3.85 3.85 3.86 3.89
0.5 of the way from Γ to C: -0.95 -0.77 -0.69 -0.60 -0.43 -0.31 -0.17 -0.12 2.27 2.59 3.54 3.56 3.62 3.62 3.64 3.68
0.5 of the way from C_2 to Y_2: -1.04 -0.87 -0.76 -0.67 -0.41 -0.27 -0.22 -0.19 2.17 2.80 3.34 3.35 3.41 3.45 3.48 3.52
0.5 of the way from Y_2 to Γ: -1.18 -0.89 -0.84 -0.77 -0.39 -0.36 -0.29 -0.25 2.04 2.73 3.12 3.13 3.14 3.16 3.22 3.33
0.5 of the way from Γ to M_2: -1.18 -0.89 -0.84 -0.77 -0.39 -0.36 -0.29 -0.25 2.03 2.73 3.12 3.13 3.14 3.17 3.23 3.33
0.5 of the way from M_2 to D: -1.03 -0.86 -0.76 -0.66 -0.42 -0.27 -0.22 -0.18 2.18 2.81 3.36 3.37 3.43 3.43 3.50 3.52
0.5 of the way from D_2 to A: -0.96 -0.77 -0.69 -0.61 -0.43 -0.31 -0.18 -0.13 2.24 2.61 3.54 3.55 3.59 3.60 3.63 3.65
0.5 of the way from A to Γ: -1.25 -0.88 -0.88 -0.72 -0.42 -0.39 -0.32 -0.23 2.03 2.69 3.12 3.13 3.16 3.17 3.21 3.27
0.5 of the way from L_2 to Γ: -1.01 -0.79 -0.72 -0.65 -0.43 -0.31 -0.20 -0.15 2.19 2.65 3.46 3.49 3.52 3.53 3.57 3.63
0.5 of the way from Γ to V_2: -1.00 -0.79 -0.72 -0.65 -0.43 -0.31 -0.20 -0.15 2.19 2.65 3.46 3.48 3.51 3.53 3.56 3.63
The density of states per eV and atom, smeared by 0.1 eV, against the energy in eV from the valence top. An orbital's share counts only what lies in the atoms' spheres. Energies with no states are left out. Columns: total, F p, Cr d, Pt s, Pt d, up, down.
-8.0: 0.63 0.39 0.01 0.13 0.12 0.38 0.25
-7.8: 0.54 0.34 0.01 0.12 0.09 0.22 0.32
-7.6: 0.39 0.26 0.01 0.03 0.02 0.25 0.14
-7.4: 0.68 0.45 0.03 0.04 0.04 0.37 0.31
-7.2: 0.75 0.49 0.04 0.06 0.05 0.36 0.39
-7.0: 0.67 0.44 0.04 0.03 0.03 0.36 0.30
-6.8: 0.89 0.60 0.05 0.02 0.03 0.47 0.43
-6.6: 0.99 0.66 0.04 0.01 0.05 0.48 0.50
-6.4: 1.00 0.67 0.03 0.01 0.05 0.52 0.48
-6.2: 1.14 0.79 0.04 0.01 0.05 0.59 0.55
-6.0: 0.92 0.64 0.04 0.00 0.03 0.49 0.43
-5.8: 0.82 0.57 0.04 0.00 0.02 0.44 0.38
-5.6: 0.84 0.59 0.04 0.00 0.02 0.43 0.41
-5.4: 0.89 0.63 0.04 0.00 0.02 0.42 0.47
-5.2: 0.89 0.65 0.03 0.00 0.03 0.38 0.51
-5.0: 0.82 0.60 0.02 0.00 0.03 0.42 0.40
-4.8: 1.02 0.78 0.02 0.00 0.03 0.54 0.48
-4.6: 1.20 0.94 0.02 0.00 0.03 0.57 0.63
-4.4: 1.12 0.88 0.01 0.00 0.03 0.59 0.53
-4.2: 1.37 1.10 0.02 0.00 0.02 0.75 0.62
-4.0: 1.46 1.20 0.02 0.00 0.02 0.70 0.77
-3.8: 1.17 0.98 0.01 0.00 0.01 0.55 0.63
-3.6: 0.77 0.66 0.00 0.00 0.00 0.27 0.50
-3.4: 0.17 0.15 0.00 0.00 0.00 0.02 0.15
-1.8: 0.01 0.00 0.01 0.00 0.00 0.01 0.00
-1.6: 0.15 0.01 0.10 0.00 0.02 0.15 0.00
-1.4: 0.43 0.05 0.27 0.00 0.07 0.42 0.01
-1.2: 0.63 0.08 0.34 0.00 0.16 0.55 0.08
-1.0: 0.71 0.10 0.25 0.01 0.30 0.49 0.22
-0.8: 1.18 0.15 0.22 0.04 0.69 0.67 0.51
-0.6: 0.87 0.10 0.10 0.05 0.57 0.52 0.35
-0.4: 1.02 0.11 0.05 0.17 0.71 0.51 0.51
-0.2: 1.08 0.14 0.03 0.19 0.76 0.57 0.51
0.0: 0.38 0.04 0.01 0.09 0.28 0.22 0.16
0.2: 0.02 0.00 0.00 0.00 0.01 0.01 0.01
1.6: 0.04 0.00 0.04 0.00 0.00 0.04 0.00
1.8: 0.06 0.00 0.04 0.00 0.01 0.06 0.00
2.0: 0.21 0.03 0.06 0.00 0.10 0.14 0.07
2.2: 0.36 0.05 0.12 0.01 0.15 0.24 0.12
2.4: 0.26 0.04 0.07 0.01 0.12 0.16 0.10
2.6: 0.32 0.06 0.09 0.01 0.14 0.16 0.15
2.8: 0.29 0.05 0.13 0.01 0.08 0.16 0.13
3.0: 0.28 0.04 0.19 0.01 0.03 0.21 0.07
3.2: 0.56 0.06 0.38 0.01 0.06 0.23 0.33
3.4: 0.64 0.07 0.44 0.01 0.06 0.17 0.47
3.6: 0.82 0.08 0.63 0.01 0.03 0.08 0.74
3.8: 0.46 0.05 0.35 0.00 0.01 0.10 0.35
4.0: 0.19 0.02 0.14 0.02 0.01 0.01 0.18
4.2: 0.31 0.04 0.21 0.04 0.02 0.01 0.30
4.4: 0.33 0.05 0.21 0.04 0.02 0.04 0.29
4.6: 0.11 0.02 0.06 0.02 0.01 0.01 0.10
4.8: 0.06 0.01 0.03 0.02 0.00 0.01 0.05
5.0: 0.17 0.03 0.09 0.04 0.01 0.04 0.13
5.2: 0.09 0.02 0.02 0.05 0.01 0.03 0.06
5.4: 0.04 0.01 0.00 0.03 0.01 0.02 0.03
5.6: 0.05 0.01 0.00 0.04 0.01 0.03 0.02
5.8: 0.05 0.01 0.00 0.04 0.01 0.02 0.03
6.0: 0.10 0.02 0.00 0.07 0.01 0.07 0.04
6.2: 0.14 0.02 0.00 0.08 0.01 0.06 0.08
6.4: 0.08 0.01 0.00 0.04 0.01 0.04 0.04
6.6: 0.15 0.02 0.00 0.09 0.01 0.08 0.07
6.8: 0.12 0.02 0.00 0.07 0.01 0.06 0.06
7.0: 0.14 0.02 0.00 0.11 0.01 0.07 0.07
7.2: 0.13 0.02 0.00 0.09 0.01 0.07 0.07
7.4: 0.15 0.03 0.00 0.15 0.01 0.09 0.06
7.6: 0.16 0.03 0.00 0.16 0.01 0.06 0.10
7.8: 0.10 0.01 0.00 0.05 0.00 0.06 0.04
8.0: 0.19 0.02 0.00 0.07 0.01 0.10 0.09
8.2: 0.15 0.02 0.00 0.06 0.00 0.07 0.08
8.4: 0.18 0.02 0.00 0.06 0.00 0.10 0.08
8.6: 0.14 0.01 0.00 0.04 0.00 0.07 0.08
8.8: 0.12 0.01 0.00 0.03 0.00 0.05 0.07
9.0: 0.12 0.01 0.00 0.03 0.00 0.06 0.06
9.2: 0.12 0.01 0.00 0.02 0.00 0.07 0.05
9.4: 0.10 0.01 0.00 0.01 0.00 0.05 0.05
9.6: 0.11 0.01 0.00 0.01 0.00 0.06 0.05
9.8: 0.16 0.02 0.00 0.02 0.00 0.10 0.06
10.0: 0.18 0.02 0.00 0.03 0.00 0.07 0.11
10.2: 0.14 0.02 0.00 0.02 0.00 0.07 0.07
10.4: 0.17 0.02 0.00 0.02 0.00 0.10 0.07
10.6: 0.20 0.02 0.00 0.02 0.00 0.10 0.10
10.8: 0.21 0.02 0.00 0.02 0.00 0.10 0.10
11.0: 0.22 0.03 0.00 0.02 0.00 0.12 0.10
11.2: 0.23 0.03 0.00 0.02 0.00 0.12 0.10
11.4: 0.25 0.03 0.00 0.02 0.00 0.12 0.13
11.6: 0.27 0.03 0.00 0.03 0.00 0.16 0.12
11.8: 0.32 0.04 0.00 0.04 0.00 0.16 0.17
12.0: 0.30 0.03 0.00 0.03 0.00 0.16 0.14
12.2: 0.30 0.03 0.00 0.03 0.00 0.15 0.16
12.4: 0.30 0.03 0.00 0.05 0.00 0.15 0.15

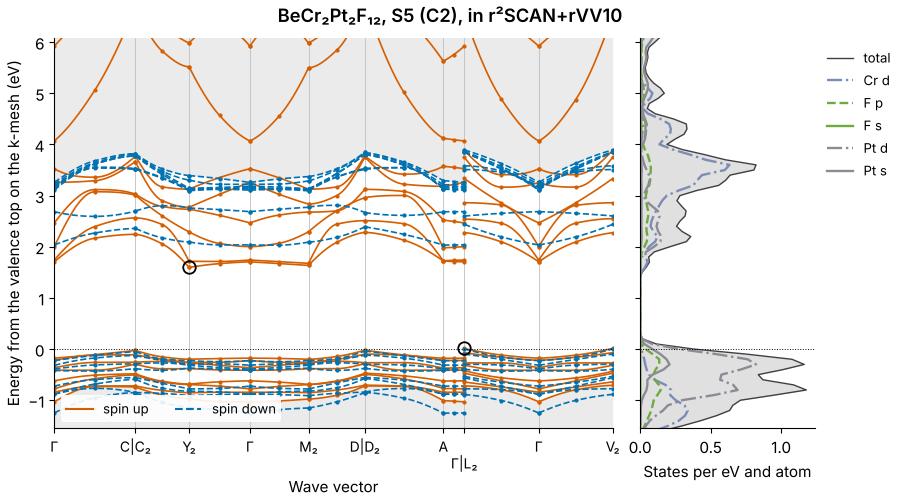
Bands and density of states of S5, in its cell of 17 atoms. The gap is 1.58 eV and indirect. The valence top lies at L₂ with most weight on Pt d, and the conduction bottom at Y₂ with most on Cr d. Dots are calculated levels and lines join them in order of energy; only 16 bands round the valence top were kept for each spin, and any others lie in the grey areas. Rings mark the band edges.

S6, an ordered state, has 17 atoms in the cell that was calculated.
Its relaxation, from the learned potential's structure, with the volume in Å³/atom, the pressure in GPa, the largest force in eV/Å and the energy in meV/atom above the last step's:
12.330 +0.74 0.207 +1.32
12.085 +1.59 0.182 +0.94
12.211 -0.06 0.014 -0.03
12.172 +0.23 0.006 0.00
Relaxed:
C2; a 8.802, b 3.820, c 12.817, α 90.0, β 106.2, γ 90.0
Be 2a 0.000 0.005 0.000
Cr 4c 0.320 0.753 0.174
Pt 4c 0.338 0.023 0.610
F 4c 0.479 0.733 0.310
F 4c 0.348 0.798 0.473
F 4c 0.164 0.759 0.252
F 4c 0.321 0.252 0.177
F 4c 0.473 0.735 0.094
F 4c 0.151 0.775 0.044
Be has 4 F at 1.56 Å; Cr has 6 F at 1.90–1.91 Å; Pt has 4 F at 1.98–1.99 Å.
By those neighbours, no two Be share an anion; the Cr polyhedra share corners with one another and form chains; the Pt polyhedra share corners with one another and form chains. All the bonds between cations and anions together form a three-dimensional network.

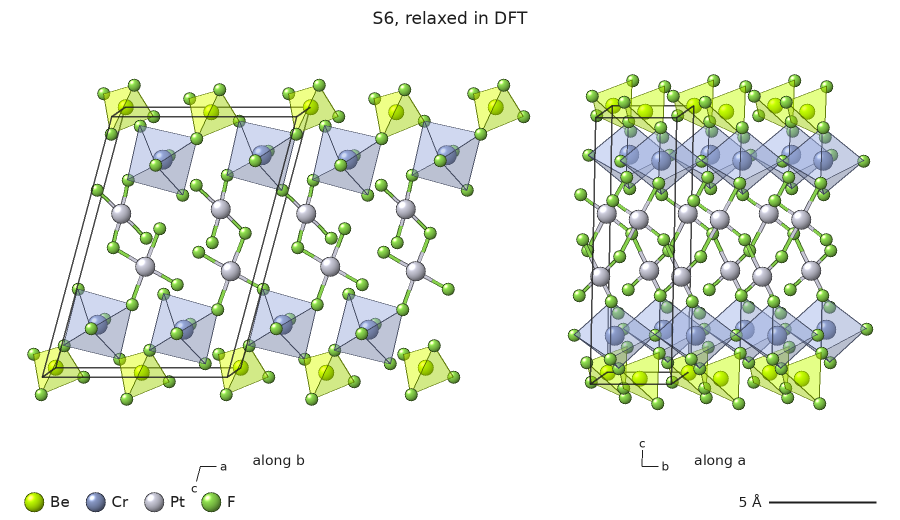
S6, relaxed in DFT, seen along b (left) and along a (right), with its conventional cell outlined. Polyhedra are drawn round Be and Cr.

Volume 12.17 Å³/atom. Energy +24.2 meV/atom above DFT's lowest, where the learned potential had +1.5 above its own lowest of these.
On the final k-mesh, 7×5×2, the largest force is 0.010 eV/Å.
The gap is 1.59 eV, and the smallest direct one 1.81 eV.
The valence top lies at L_2 in the up spin, and is 65% Pt d, 27% Pt s and 6% F p. Its inverse masses along x, y and z are 0.13, 0.20 and 0.00 per electron mass.
The conduction bottom lies at Y_2 in the up spin, and is 77% Cr d, 12% Pt d, 5% F p and 3% F s. Its inverse masses along x, y and z are 0.18, 2.04 and 0.24 per electron mass.
The net moment's size is 6.00 μB for the 17 atoms, with Cr 2.69 in the atoms' spheres.
The relaxation and the bands in r²SCAN+rVV10 took 2114 s on 16 CPU cores (Intel(R) Xeon(R) Processor).
The bands nearest the valence top, in eV from it, for the up spin:
Γ: -1.03 -0.84 -0.76 -0.63 -0.41 -0.37 -0.22 -0.17 1.72 1.75 1.99 2.46 3.27 3.53 4.07 5.92
C: -0.74 -0.73 -0.50 -0.48 -0.29 -0.25 -0.12 -0.02 2.23 2.55 3.04 3.05 3.67 3.78 6.71 6.90
C_2: -0.74 -0.73 -0.50 -0.48 -0.29 -0.25 -0.12 -0.02 2.23 2.55 3.04 3.05 3.67 3.78 6.71 6.90
Y_2: -1.01 -0.86 -0.69 -0.68 -0.38 -0.27 -0.26 -0.20 1.60 1.73 2.29 2.74 2.78 3.13 5.53 5.98
M_2: -0.99 -0.85 -0.69 -0.68 -0.39 -0.27 -0.26 -0.21 1.64 1.69 2.30 2.68 2.84 3.12 5.51 5.98
D: -0.72 -0.71 -0.49 -0.47 -0.28 -0.26 -0.10 -0.02 2.27 2.49 2.99 3.14 3.77 3.79 6.82 6.86
D_2: -0.72 -0.71 -0.49 -0.47 -0.28 -0.26 -0.10 -0.02 2.27 2.49 2.99 3.14 3.77 3.79 6.82 6.86
A: -1.01 -0.84 -0.75 -0.63 -0.41 -0.38 -0.23 -0.18 1.73 1.74 1.97 2.52 3.19 3.58 4.12 5.63
L_2: -0.72 -0.63 -0.47 -0.43 -0.31 -0.26 -0.07 0.01 2.28 2.54 2.85 3.37 3.76 3.91 6.55 6.87
V_2: -0.70 -0.63 -0.47 -0.43 -0.31 -0.26 -0.07 0.01 2.27 2.54 2.85 3.37 3.76 3.91 6.54 6.87
0.5 of the way from Γ to C: -0.73 -0.71 -0.58 -0.53 -0.41 -0.26 -0.11 -0.11 2.16 2.39 3.09 3.11 3.34 3.37 5.07 6.60
0.5 of the way from C_2 to Y_2: -0.93 -0.81 -0.65 -0.62 -0.39 -0.24 -0.20 -0.15 2.04 2.43 2.65 2.81 2.89 3.17 5.83 6.34
0.5 of the way from Y_2 to Γ: -1.03 -0.84 -0.72 -0.65 -0.41 -0.32 -0.26 -0.18 1.68 1.72 2.06 2.61 3.04 3.36 4.57 6.29
0.5 of the way from Γ to M_2: -1.03 -0.84 -0.72 -0.66 -0.41 -0.32 -0.26 -0.18 1.68 1.72 2.07 2.62 3.04 3.35 4.56 6.37
0.5 of the way from M_2 to D: -0.92 -0.80 -0.63 -0.62 -0.38 -0.24 -0.20 -0.14 2.07 2.44 2.73 2.74 2.99 3.17 5.85 6.37
0.5 of the way from D_2 to A: -0.72 -0.71 -0.59 -0.53 -0.41 -0.26 -0.12 -0.11 2.12 2.44 3.02 3.09 3.24 3.44 5.02 6.48
0.5 of the way from A to Γ: -1.02 -0.84 -0.76 -0.63 -0.41 -0.37 -0.22 -0.17 1.72 1.75 1.98 2.49 3.23 3.56 4.09 5.75
0.5 of the way from L_2 to Γ: -0.81 -0.73 -0.62 -0.58 -0.41 -0.27 -0.16 -0.11 2.09 2.45 2.83 2.85 3.20 3.42 4.88 6.47
0.5 of the way from Γ to V_2: -0.80 -0.73 -0.62 -0.57 -0.41 -0.27 -0.16 -0.11 2.09 2.46 2.82 2.85 3.20 3.42 4.88 6.48
The bands nearest the valence top, in eV from it, for the down spin:
Γ: -1.25 -0.89 -0.89 -0.72 -0.42 -0.39 -0.32 -0.23 2.05 2.69 3.12 3.15 3.17 3.18 3.21 3.26
C: -0.86 -0.86 -0.59 -0.56 -0.38 -0.29 -0.13 -0.05 2.35 2.70 3.52 3.53 3.78 3.79 3.81 3.81
C_2: -0.86 -0.86 -0.59 -0.56 -0.38 -0.29 -0.13 -0.05 2.35 2.70 3.52 3.53 3.78 3.79 3.81 3.81
Y_2: -1.15 -0.91 -0.83 -0.78 -0.37 -0.32 -0.30 -0.23 2.09 2.78 3.12 3.12 3.15 3.16 3.26 3.35
M_2: -1.16 -0.91 -0.82 -0.78 -0.37 -0.32 -0.30 -0.23 2.09 2.77 3.11 3.12 3.14 3.17 3.27 3.36
D: -0.86 -0.85 -0.57 -0.56 -0.38 -0.30 -0.12 -0.04 2.39 2.67 3.52 3.54 3.81 3.81 3.82 3.85
D_2: -0.86 -0.85 -0.57 -0.56 -0.38 -0.30 -0.12 -0.04 2.39 2.67 3.52 3.54 3.81 3.81 3.82 3.85
A: -1.25 -0.89 -0.89 -0.72 -0.42 -0.39 -0.32 -0.23 2.03 2.73 3.14 3.14 3.17 3.17 3.22 3.25
L_2: -0.90 -0.78 -0.56 -0.53 -0.40 -0.30 -0.10 0.00 2.44 2.60 3.51 3.59 3.84 3.86 3.87 3.89
V_2: -0.90 -0.78 -0.56 -0.53 -0.40 -0.30 -0.10 0.00 2.44 2.61 3.51 3.59 3.84 3.86 3.87 3.90
0.5 of the way from Γ to C: -0.96 -0.77 -0.69 -0.60 -0.43 -0.31 -0.18 -0.12 2.27 2.60 3.54 3.57 3.62 3.62 3.64 3.68
0.5 of the way from C_2 to Y_2: -1.04 -0.87 -0.77 -0.67 -0.41 -0.27 -0.22 -0.19 2.17 2.82 3.36 3.36 3.40 3.41 3.48 3.54
0.5 of the way from Y_2 to Γ: -1.19 -0.90 -0.84 -0.77 -0.39 -0.36 -0.29 -0.25 2.04 2.75 3.13 3.15 3.15 3.17 3.20 3.30
0.5 of the way from Γ to M_2: -1.19 -0.90 -0.84 -0.77 -0.39 -0.36 -0.29 -0.25 2.04 2.76 3.13 3.15 3.15 3.17 3.22 3.30
0.5 of the way from M_2 to D: -1.04 -0.87 -0.76 -0.66 -0.42 -0.27 -0.22 -0.18 2.19 2.81 3.38 3.38 3.40 3.42 3.51 3.53
0.5 of the way from D_2 to A: -0.97 -0.78 -0.69 -0.61 -0.43 -0.31 -0.18 -0.13 2.24 2.63 3.53 3.56 3.60 3.60 3.64 3.65
0.5 of the way from A to Γ: -1.25 -0.89 -0.89 -0.72 -0.42 -0.39 -0.32 -0.23 2.04 2.71 3.13 3.14 3.17 3.18 3.21 3.25
0.5 of the way from L_2 to Γ: -1.01 -0.80 -0.72 -0.65 -0.43 -0.32 -0.20 -0.16 2.20 2.66 3.48 3.49 3.51 3.53 3.57 3.63
0.5 of the way from Γ to V_2: -1.01 -0.80 -0.72 -0.65 -0.43 -0.32 -0.20 -0.16 2.20 2.66 3.48 3.49 3.51 3.53 3.56 3.63
The density of states per eV and atom, smeared by 0.1 eV, against the energy in eV from the valence top. An orbital's share counts only what lies in the atoms' spheres. Energies with no states are left out. Columns: total, F p, Cr d, Pt s, Pt d, up, down.
-8.0: 0.63 0.39 0.01 0.13 0.12 0.37 0.26
-7.8: 0.53 0.33 0.01 0.12 0.09 0.22 0.31
-7.6: 0.39 0.26 0.02 0.02 0.02 0.25 0.13
-7.4: 0.71 0.47 0.03 0.04 0.04 0.38 0.32
-7.2: 0.73 0.48 0.04 0.06 0.05 0.34 0.39
-7.0: 0.69 0.46 0.04 0.03 0.03 0.40 0.30
-6.8: 0.93 0.63 0.05 0.02 0.03 0.49 0.45
-6.6: 0.96 0.64 0.04 0.01 0.05 0.46 0.51
-6.4: 0.98 0.66 0.03 0.01 0.05 0.52 0.46
-6.2: 1.17 0.81 0.04 0.01 0.05 0.59 0.58
-6.0: 0.81 0.56 0.03 0.00 0.03 0.41 0.40
-5.8: 0.75 0.52 0.03 0.00 0.02 0.42 0.33
-5.6: 0.88 0.62 0.04 0.00 0.02 0.49 0.39
-5.4: 0.93 0.67 0.04 0.00 0.02 0.41 0.52
-5.2: 0.89 0.65 0.03 0.00 0.03 0.40 0.49
-5.0: 0.89 0.66 0.02 0.00 0.03 0.44 0.45
-4.8: 1.04 0.79 0.02 0.01 0.03 0.54 0.50
-4.6: 1.22 0.95 0.02 0.01 0.03 0.62 0.60
-4.4: 1.15 0.91 0.02 0.00 0.03 0.58 0.57
-4.2: 1.29 1.04 0.02 0.00 0.02 0.68 0.61
-4.0: 1.35 1.11 0.01 0.00 0.02 0.67 0.68
-3.8: 1.20 1.00 0.01 0.00 0.01 0.55 0.65
-3.6: 0.82 0.70 0.00 0.00 0.01 0.31 0.51
-3.4: 0.20 0.17 0.00 0.00 0.00 0.03 0.17
-1.8: 0.01 0.00 0.01 0.00 0.00 0.01 0.00
-1.6: 0.15 0.01 0.10 0.00 0.02 0.15 0.00
-1.4: 0.40 0.05 0.26 0.00 0.07 0.40 0.01
-1.2: 0.65 0.08 0.35 0.00 0.17 0.57 0.08
-1.0: 0.73 0.10 0.26 0.01 0.31 0.50 0.23
-0.8: 1.17 0.14 0.22 0.04 0.68 0.66 0.51
-0.6: 0.87 0.10 0.11 0.05 0.56 0.53 0.34
-0.4: 1.02 0.11 0.05 0.17 0.71 0.50 0.51
-0.2: 1.08 0.14 0.03 0.19 0.76 0.57 0.50
0.0: 0.38 0.04 0.01 0.09 0.28 0.22 0.16
0.2: 0.02 0.00 0.00 0.00 0.01 0.01 0.01
1.6: 0.04 0.00 0.03 0.00 0.00 0.04 0.00
1.8: 0.07 0.01 0.04 0.00 0.01 0.06 0.00
2.0: 0.21 0.03 0.06 0.00 0.10 0.14 0.07
2.2: 0.36 0.05 0.12 0.01 0.15 0.23 0.12
2.4: 0.26 0.04 0.08 0.01 0.12 0.17 0.10
2.6: 0.30 0.05 0.09 0.01 0.13 0.16 0.14
2.8: 0.29 0.05 0.13 0.01 0.09 0.15 0.14
3.0: 0.27 0.04 0.18 0.01 0.03 0.20 0.06
3.2: 0.56 0.06 0.39 0.01 0.05 0.22 0.34
3.4: 0.63 0.07 0.43 0.01 0.06 0.18 0.45
3.6: 0.83 0.07 0.64 0.01 0.03 0.08 0.75
3.8: 0.46 0.05 0.36 0.00 0.01 0.11 0.36
4.0: 0.19 0.02 0.14 0.02 0.01 0.02 0.17
4.2: 0.29 0.04 0.20 0.04 0.01 0.01 0.28
4.4: 0.33 0.05 0.21 0.04 0.02 0.04 0.30
4.6: 0.12 0.02 0.07 0.02 0.01 0.01 0.11
4.8: 0.06 0.01 0.03 0.02 0.00 0.01 0.05
5.0: 0.17 0.03 0.09 0.04 0.01 0.04 0.13
5.2: 0.10 0.02 0.02 0.05 0.01 0.03 0.07
5.4: 0.04 0.01 0.00 0.03 0.01 0.02 0.03
5.6: 0.05 0.01 0.00 0.04 0.01 0.03 0.02
5.8: 0.05 0.01 0.00 0.04 0.01 0.02 0.03
6.0: 0.10 0.02 0.00 0.07 0.01 0.06 0.04
6.2: 0.14 0.02 0.00 0.08 0.01 0.06 0.08
6.4: 0.08 0.01 0.00 0.04 0.01 0.04 0.04
6.6: 0.15 0.02 0.00 0.09 0.01 0.08 0.07
6.8: 0.12 0.02 0.00 0.07 0.01 0.06 0.06
7.0: 0.14 0.02 0.00 0.11 0.01 0.07 0.07
7.2: 0.13 0.02 0.00 0.09 0.01 0.06 0.07
7.4: 0.15 0.03 0.00 0.15 0.01 0.09 0.06
7.6: 0.16 0.03 0.00 0.16 0.01 0.06 0.10
7.8: 0.09 0.01 0.00 0.04 0.00 0.05 0.04
8.0: 0.19 0.02 0.00 0.07 0.00 0.10 0.08
8.2: 0.15 0.02 0.00 0.06 0.00 0.07 0.08
8.4: 0.17 0.02 0.00 0.06 0.00 0.09 0.08
8.6: 0.14 0.02 0.00 0.04 0.00 0.07 0.07
8.8: 0.12 0.01 0.00 0.03 0.00 0.05 0.07
9.0: 0.12 0.01 0.00 0.03 0.00 0.07 0.06
9.2: 0.12 0.01 0.00 0.02 0.00 0.07 0.05
9.4: 0.10 0.01 0.00 0.01 0.00 0.05 0.05
9.6: 0.11 0.01 0.00 0.01 0.00 0.06 0.05
9.8: 0.16 0.02 0.00 0.02 0.00 0.10 0.06
10.0: 0.19 0.02 0.00 0.03 0.00 0.08 0.11
10.2: 0.14 0.02 0.00 0.02 0.00 0.07 0.07
10.4: 0.17 0.02 0.00 0.02 0.00 0.10 0.07
10.6: 0.20 0.02 0.00 0.02 0.00 0.10 0.10
10.8: 0.20 0.02 0.00 0.02 0.00 0.10 0.11
11.0: 0.21 0.03 0.00 0.02 0.00 0.12 0.10
11.2: 0.23 0.03 0.00 0.02 0.00 0.13 0.10
11.4: 0.24 0.03 0.00 0.02 0.00 0.11 0.13
11.6: 0.26 0.03 0.00 0.03 0.00 0.15 0.11
11.8: 0.34 0.04 0.00 0.04 0.00 0.18 0.16
12.0: 0.32 0.04 0.00 0.03 0.00 0.16 0.17
12.2: 0.31 0.04 0.00 0.03 0.00 0.15 0.16
12.4: 0.29 0.03 0.00 0.04 0.00 0.14 0.15

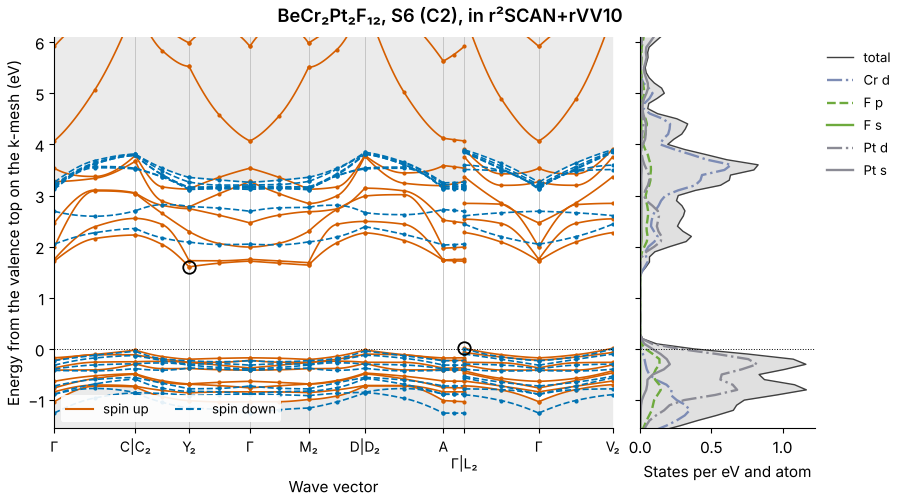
Bands and density of states of S6, in its cell of 17 atoms. The gap is 1.59 eV and indirect. The valence top lies at L₂ with most weight on Pt d, and the conduction bottom at Y₂ with most on Cr d. Dots are calculated levels and lines join them in order of energy; only 16 bands round the valence top were kept for each spin, and any others lie in the grey areas. Rings mark the band edges.
